# The electronic structure of LiAgH2O2, state by state (part 2 of 2)

The nominal charges in LiAgH2O2 are Li +1, Ag +1, H +1 and O -2. A search with a learned interatomic potential found its low states, of which a few were chosen to stand for the rest. The states were relaxed in DFT (VASP 6.6.1, r²SCAN+rVV10, PAW, a cutoff of 600 eV, no spin-orbit coupling and no U), keeping their symmetry. They were picked by the potential's energies, as the lowest states of the close polymorphs and of some unlike ones, with samples of the orderings, so some low states are left out. The relaxations used a coarser k-mesh than the final energies and bands. A structure is given by its space group, its conventional cell in Å and degrees, and one atom of each site, with its Wyckoff position and fractional coordinates. Wave vectors and meshes refer to the primitive cell that was calculated, which isn't always the one printed. An atom's neighbours are those within 1.2 times the distance of its nearest, with each distance scaled by the two atoms' covalent radii, and any within the sum of those radii.

F2-1, one ordering of polymorph F2, has 48 atoms in the cell that was calculated.
Relaxed:
P1; a 3.125, b 11.189, c 13.645, α 97.5, β 90.8, γ 93.6
Li 0.315 0.607 0.470
Li 0.798 0.437 0.083
Li 0.714 0.103 0.468
Li 0.273 0.934 0.084
Li 0.851 0.607 0.968
Li 0.223 0.433 0.582
Li 0.226 0.102 0.969
Li 0.773 0.937 0.583
Ag 0.289 0.405 0.281
Ag 0.282 0.135 0.269
Ag 0.709 0.901 0.282
Ag 0.864 0.639 0.272
Ag 0.762 0.404 0.781
Ag 0.780 0.135 0.770
Ag 0.218 0.903 0.782
Ag 0.312 0.637 0.771
H 0.796 0.763 0.435
H 0.224 0.630 0.111
H 0.235 0.259 0.433
H 0.349 0.904 0.444
H 0.632 0.416 0.446
H 0.790 0.778 0.118
H 0.659 0.129 0.109
H 0.286 0.280 0.116
H 0.330 0.763 0.935
H 0.912 0.621 0.610
H 0.749 0.259 0.934
H 0.860 0.902 0.944
H 0.156 0.415 0.941
H 0.269 0.781 0.618
H 0.142 0.133 0.608
H 0.721 0.277 0.617
O 0.830 0.676 0.425
O 0.756 0.865 0.128
O 0.354 0.110 0.115
O 0.226 0.171 0.423
O 0.282 0.367 0.127
O 0.332 0.431 0.437
O 0.917 0.613 0.116
O 0.651 0.927 0.437
O 0.370 0.676 0.924
O 0.260 0.869 0.629
O 0.840 0.112 0.614
O 0.737 0.171 0.923
O 0.706 0.364 0.627
O 0.855 0.431 0.936
O 0.214 0.608 0.615
O 0.161 0.926 0.938
Li has 4 O at 1.86–2.02 Å; Ag has 2 O at 2.09–2.12 Å; H has 1 O at 0.97 Å.
By those neighbours, the Li polyhedra share corners and edges with one another and form chains; no two Ag share an anion; no two H share an anion. All the bonds between cations and anions together form sheets.
Volume 9.83 Å³/atom. Energy +8.7 meV/atom above DFT's lowest, where the learned potential had +2.4 above its own lowest of these.
On the final k-mesh, 7×2×2, the largest force is 0.039 eV/Å.
The gap is 1.94 eV, and the smallest direct one 2.14 eV.
The valence top lies at k = (0.429, 0.000, 0.500) in the calculated cell's axes, and is 61% Ag d, 34% O p and 3% Ag s. Its inverse masses along x, y and z are 0.82, 0.58 and 0.21 per electron mass.
The conduction bottom lies at k = (0.000, 0.000, 0.000) in the calculated cell's axes, and is 46% Ag d, 20% O p, 18% O s and 10% Ag s. Its inverse masses along x, y and z are 0.85, 0.86 and 2.97 per electron mass.
The relaxation and the bands in r²SCAN+rVV10 took 1372 s on 60 CPU cores (Intel(R) Xeon(R) Processor), not counting earlier runs of it.
In our DFT code, on that code's own k-mesh, r²SCAN without rVV10 gives a gap of 1.98 eV and the hybrid with 24.9% exact exchange 3.96 eV. That share is 1/ε∞, with ε∞ = 4.01 from r²SCAN's linear response for S2, since this one's own ε∞ wasn't calculated. Adding the shift gives 3.92 eV.

F2-2, an ordering of polymorph F2, has 48 atoms in the cell that was calculated.
Relaxed:
P1; a 3.117, b 11.159, c 13.646, α 97.5, β 90.6, γ 94.0
Li 0.797 0.562 0.424
Li 0.168 0.889 0.538
Li 0.262 0.562 0.922
Li 0.732 0.890 0.038
Li 0.165 0.057 0.422
Li 0.726 0.386 0.537
Li 0.725 0.059 0.923
Li 0.250 0.393 0.038
Ag 0.338 0.595 0.224
Ag 0.762 0.593 0.724
Ag 0.158 0.855 0.235
Ag 0.639 0.857 0.736
Ag 0.745 0.090 0.224
Ag 0.202 0.091 0.725
Ag 0.757 0.360 0.235
Ag 0.190 0.359 0.736
H 0.669 0.733 0.571
H 0.748 0.719 0.889
H 0.249 0.733 0.072
H 0.265 0.717 0.389
H 0.791 0.857 0.396
H 0.678 0.587 0.060
H 0.379 0.566 0.563
H 0.310 0.863 0.901
H 0.198 0.231 0.572
H 0.234 0.217 0.890
H 0.742 0.234 0.071
H 0.697 0.214 0.388
H 0.121 0.371 0.398
H 0.138 0.085 0.065
H 0.812 0.072 0.565
H 0.835 0.368 0.898
O 0.315 0.632 0.378
O 0.212 0.820 0.082
O 0.614 0.883 0.892
O 0.784 0.632 0.878
O 0.652 0.821 0.583
O 0.688 0.562 0.569
O 0.095 0.880 0.391
O 0.373 0.568 0.068
O 0.677 0.125 0.377
O 0.729 0.322 0.082
O 0.141 0.386 0.891
O 0.246 0.130 0.879
O 0.215 0.320 0.582
O 0.119 0.064 0.570
O 0.820 0.385 0.391
O 0.832 0.066 0.069
Li has 4 O at 1.86–2.01 Å; Ag has 2 O at 2.08–2.12 Å; H has 1 O at 0.97–0.98 Å.
By those neighbours, the Li polyhedra share corners and edges with one another and form chains; no two Ag share an anion; no two H share an anion. All the bonds between cations and anions together form sheets.
Volume 9.78 Å³/atom. Energy +9.2 meV/atom above DFT's lowest, where the learned potential had +3.0 above its own lowest of these.
On the final k-mesh, 7×2×2, the largest force is 0.036 eV/Å.
The gap is 1.92 eV, and the smallest direct one 2.14 eV.
The valence top lies at k = (0.429, 0.000, 0.000) in the calculated cell's axes, and is 60% Ag d, 35% O p and 3% Ag s. Its inverse masses along x, y and z are 0.74, 0.60 and 0.25 per electron mass.
The conduction bottom lies at k = (0.000, 0.000, 0.000) in the calculated cell's axes, and is 46% Ag d, 20% O p, 18% O s and 10% Ag s. Its inverse masses along x, y and z are 0.84, 0.86 and 2.96 per electron mass.
The relaxation and the bands in r²SCAN+rVV10 took 1194 s on 60 CPU cores (AMD EPYC), not counting earlier runs of it.
In our DFT code, on that code's own k-mesh, r²SCAN without rVV10 gives a gap of 1.97 eV and the hybrid with 24.9% exact exchange 3.94 eV. That share is 1/ε∞, with ε∞ = 4.01 from r²SCAN's linear response for S2, since this one's own ε∞ wasn't calculated. Adding the shift gives 3.90 eV.

S1, an ordered state, has 12 atoms in the cell that was calculated.
Its relaxation, from the learned potential's structure, with the volume in Å³/atom, the pressure in GPa, the largest force in eV/Å and the energy in meV/atom above the last step's:
9.860 +0.18 0.207 +2.03
9.663 +0.88 0.211 +1.31
9.556 -0.05 0.189 +0.33
9.606 -0.14 0.165 +0.35
9.622 -0.11 0.024 +0.03
9.619 -0.09 0.014 0.00
Relaxed:
P-1; a 3.124, b 5.524, c 6.944, α 96.6, β 100.8, γ 97.7
Li 2i 0.967 0.334 0.615
Ag 2i 0.289 0.738 0.988
H 2i 0.228 0.255 0.332
H 2i 0.654 0.981 0.316
O 2i 0.942 0.308 0.322
O 2i 0.523 0.807 0.295
Li has 4 O at 1.87–2.01 Å; Ag has 2 O at 2.09–2.11 Å; H has 1 O at 0.97 Å.
By those neighbours, the Li polyhedra share corners and edges with one another and form chains; no two Ag share an anion; no two H share an anion. All the bonds between cations and anions together form sheets.

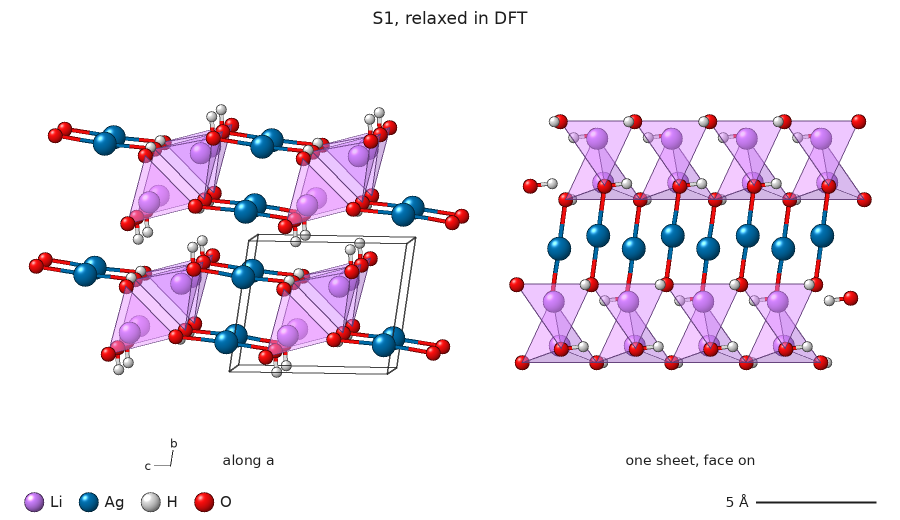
S1, relaxed in DFT, seen along a (left) and as one sheet, face on (right), with its conventional cell outlined. Polyhedra are drawn round Li.

Volume 9.62 Å³/atom. Energy +4.8 meV/atom above DFT's lowest, where the learned potential had 0.0 above its own lowest of these.
On the final k-mesh, 8×4×4, the largest force is 0.021 eV/Å.
The gap is 1.90 eV, and the smallest direct one 2.30 eV.
The valence top lies at T_2, and is 60% Ag d, 36% O p and 4% Ag s. Its inverse masses along x, y and z are 1.38, 0.67 and 0.77 per electron mass.
The conduction bottom lies at Γ, and is 46% Ag d, 21% O p, 18% O s and 10% Ag s. Its inverse masses along x, y and z are 0.87, 0.86 and 3.00 per electron mass.
The relaxation and the bands in r²SCAN+rVV10 took 2.67 CPU core-hours.
In our DFT code, on that code's own k-mesh, r²SCAN without rVV10 gives a gap of 1.96 eV and the hybrid with 25.9% exact exchange 4.02 eV. That share is 1/ε∞, with ε∞ = 3.86 from r²SCAN's linear response for this state. Adding the shift gives 3.96 eV.
The r²SCAN and hybrid runs together took 0.14 CPU core-hours.
The bands nearest the valence top, in eV from it:
Γ: -1.70 -1.47 -1.41 -0.40 1.90 3.36 5.06 6.53
X: -1.49 -1.45 -1.38 -0.22 3.05 3.51 4.17 6.53
Y: -2.17 -1.82 -1.45 -1.43 2.62 2.69 6.05 6.96
Z: -2.00 -1.78 -0.61 -0.34 3.75 4.37 7.24 8.15
R_2: -2.09 -1.53 -0.59 -0.32 3.24 3.87 5.64 6.87
T_2: -1.83 -1.79 -0.56 0.00 3.36 4.05 6.07 7.38
U_2: -1.92 -1.80 -0.80 -0.55 3.68 4.32 7.06 8.03
V_2: -1.92 -1.82 -1.48 -1.35 3.12 3.17 5.66 6.18
0.25 of the way from Γ to X: -1.65 -1.46 -1.40 -0.38 2.05 3.37 4.99 6.50
0.5 of the way from Γ to X: -1.57 -1.45 -1.39 -0.32 2.42 3.38 4.76 6.48
0.75 of the way from Γ to X: -1.51 -1.45 -1.39 -0.25 2.85 3.43 4.41 6.51
0.25 of the way from Y to Γ: -1.88 -1.74 -1.45 -1.42 2.39 2.91 5.89 6.88
0.5 of the way from Y to Γ: -1.76 -1.47 -1.43 -1.17 2.15 3.13 5.54 6.72
0.75 of the way from Y to Γ: -1.71 -1.47 -1.41 -0.63 1.97 3.30 5.21 6.58
0.25 of the way from Γ to Z: -1.70 -1.59 -1.51 -0.41 2.15 3.81 5.44 6.83
0.5 of the way from Γ to Z: -1.84 -1.70 -1.68 -0.36 2.67 4.91 6.25 7.34
0.75 of the way from Γ to Z: -1.98 -1.75 -1.29 -0.26 3.20 5.61 6.33 7.75
0.25 of the way from R_2 to Γ: -2.01 -1.56 -1.27 -0.41 3.02 4.11 6.60 7.47
0.5 of the way from R_2 to Γ: -1.82 -1.71 -1.61 -0.51 2.64 4.12 6.64 7.59
0.75 of the way from R_2 to Γ: -1.68 -1.58 -1.52 -0.47 2.15 3.71 5.51 6.83
0.25 of the way from Γ to T_2: -1.71 -1.59 -1.52 -0.40 2.14 3.64 5.59 6.86
0.5 of the way from Γ to T_2: -1.83 -1.75 -1.68 -0.32 2.65 4.09 6.75 7.60
0.75 of the way from Γ to T_2: -1.84 -1.78 -1.19 -0.13 3.12 4.22 6.88 7.68
0.25 of the way from U_2 to Γ: -1.91 -1.78 -1.53 -0.37 3.08 5.60 6.22 7.61
0.5 of the way from U_2 to Γ: -1.83 -1.76 -1.70 -0.39 2.55 4.83 6.39 7.08
0.75 of the way from U_2 to Γ: -1.73 -1.58 -1.51 -0.41 2.10 3.78 5.47 6.77
0.25 of the way from Γ to V_2: -1.73 -1.47 -1.40 -0.54 2.06 3.22 5.21 6.54
0.5 of the way from Γ to V_2: -1.82 -1.49 -1.39 -0.94 2.47 3.11 5.38 6.59
0.75 of the way from Γ to V_2: -1.95 -1.60 -1.45 -1.33 2.90 3.15 5.53 6.40
The density of states per eV and atom, smeared by 0.1 eV, against the energy in eV from the valence top. An orbital's share counts only what lies in the atoms' spheres. Energies with no states are left out. Columns: total, H s, O p, Ag d.
-7.8: 0.02 0.00 0.01 0.00
-7.6: 0.12 0.02 0.06 0.01
-7.4: 0.25 0.05 0.12 0.01
-7.2: 0.22 0.04 0.11 0.01
-7.0: 0.19 0.03 0.09 0.01
-6.8: 0.39 0.06 0.19 0.03
-6.6: 0.53 0.09 0.27 0.04
-6.4: 0.61 0.10 0.31 0.05
-6.2: 0.40 0.07 0.21 0.03
-6.0: 0.33 0.05 0.18 0.03
-5.8: 0.21 0.04 0.12 0.02
-5.6: 0.06 0.01 0.03 0.00
-5.2: 0.08 0.00 0.03 0.02
-5.0: 0.38 0.01 0.16 0.10
-4.8: 0.64 0.01 0.26 0.20
-4.6: 0.47 0.01 0.19 0.15
-4.4: 0.12 0.00 0.04 0.05
-4.2: 0.52 0.00 0.07 0.29
-4.0: 1.14 0.01 0.21 0.59
-3.8: 1.05 0.01 0.22 0.54
-3.6: 1.11 0.01 0.25 0.60
-3.4: 0.97 0.01 0.24 0.52
-3.2: 0.85 0.01 0.17 0.51
-3.0: 0.87 0.01 0.22 0.46
-2.8: 0.84 0.00 0.27 0.38
-2.6: 0.83 0.00 0.28 0.37
-2.4: 0.58 0.00 0.17 0.29
-2.2: 0.79 0.00 0.29 0.33
-2.0: 0.77 0.00 0.30 0.30
-1.8: 0.75 0.00 0.33 0.27
-1.6: 0.79 0.00 0.38 0.25
-1.4: 0.45 0.00 0.22 0.13
-1.2: 0.16 0.00 0.05 0.07
-1.0: 0.14 0.00 0.03 0.06
-0.8: 0.12 0.00 0.03 0.06
-0.6: 0.17 0.00 0.04 0.09
-0.4: 0.22 0.00 0.06 0.11
-0.2: 0.16 0.00 0.04 0.08
0.0: 0.03 0.00 0.01 0.02
2.0: 0.01 0.00 0.00 0.00
2.2: 0.03 0.00 0.01 0.01
2.4: 0.06 0.00 0.01 0.01
2.6: 0.09 0.00 0.02 0.02
2.8: 0.11 0.00 0.03 0.02
3.0: 0.25 0.00 0.06 0.05
3.2: 0.29 0.00 0.06 0.05
3.4: 0.22 0.00 0.04 0.03
3.6: 0.10 0.00 0.01 0.01
3.8: 0.13 0.00 0.01 0.01
4.0: 0.09 0.00 0.01 0.01
4.2: 0.11 0.00 0.01 0.01
4.4: 0.03 0.00 0.00 0.00
4.6: 0.02 0.00 0.00 0.00
4.8: 0.10 0.00 0.01 0.01
5.0: 0.06 0.00 0.01 0.00
5.2: 0.02 0.00 0.00 0.00
5.4: 0.07 0.00 0.01 0.00
5.6: 0.08 0.00 0.01 0.00
5.8: 0.06 0.00 0.01 0.00
6.0: 0.09 0.00 0.01 0.00

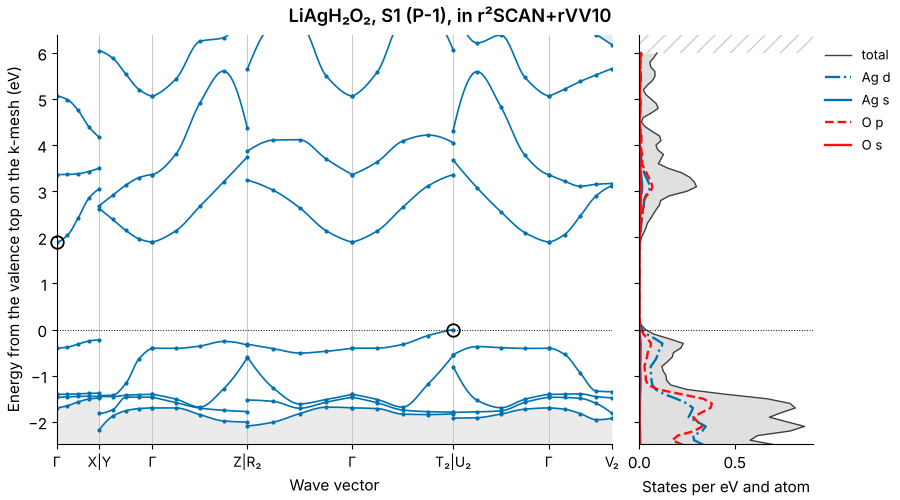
Bands and density of states of S1, in its cell of 12 atoms. The gap is 1.90 eV and indirect. The valence top lies at T₂ with most weight on Ag d, and the conduction bottom at Γ with most on Ag d. Dots are calculated levels and lines join them in order of energy; only 8 bands round the valence top were kept, and any others lie in the grey areas. Rings mark the band edges. The density of states is known only up to 6.0 eV, and is hatched above.

S10, an ordered state, has 24 atoms in the cell that was calculated.
Its relaxation, from the learned potential's structure, with the volume in Å³/atom, the pressure in GPa, the largest force in eV/Å and the energy in meV/atom above the last step's:
9.386 +0.41 0.244 +1.77
9.200 +1.18 0.243 +1.19
9.235 -0.31 0.071 +0.10
9.201 +0.04 0.073 +0.10
9.219 -0.10 0.017 0.00
Relaxed:
P-1; a 5.569, b 5.882, c 6.951, α 102.5, β 95.4, γ 90.0
Li 2i 0.588 0.687 0.608
Li 2i 0.912 0.133 0.391
Ag 2i 0.993 0.753 0.015
Ag 1e 0.500 0.500 0.000
Ag 1d 0.500 0.000 0.000
H 2i 0.403 0.127 0.681
H 2i 0.741 0.105 0.674
H 2i 0.099 0.528 0.313
H 2i 0.759 0.512 0.318
O 2i 0.592 0.561 0.315
O 2i 0.081 0.358 0.293
O 2i 0.908 0.155 0.677
O 2i 0.421 0.966 0.697
Li has 4 O at 1.90–2.01 Å; Ag has 2 O at 2.08–2.15 Å; H has 1 O at 0.97–0.98 Å.
By those neighbours, the Li polyhedra share corners and edges with one another and form sheets; no two Ag share an anion; no two H share an anion. All the bonds between cations and anions together form a three-dimensional network.

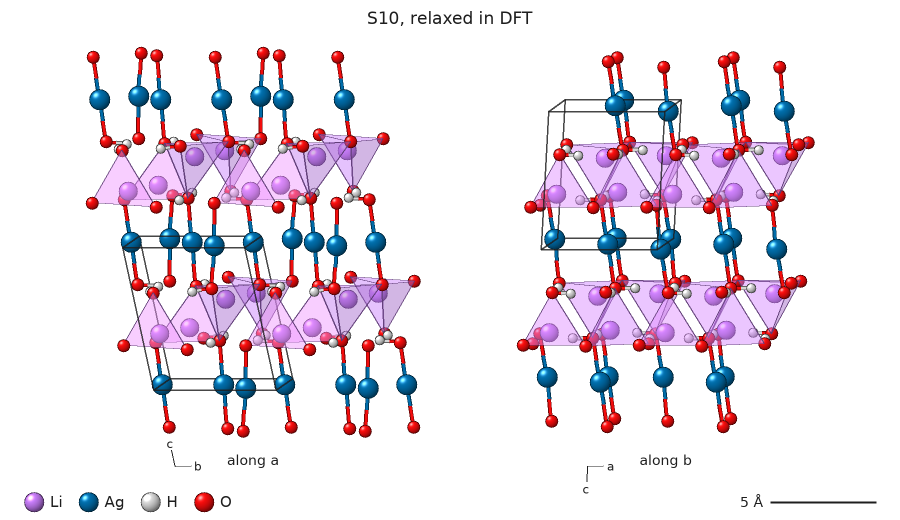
S10, relaxed in DFT, seen along a (left) and along b (right), with its conventional cell outlined. Polyhedra are drawn round Li.

Volume 9.22 Å³/atom. Energy +1.2 meV/atom above DFT's lowest, where the learned potential had +2.5 above its own lowest of these.
On the final k-mesh, 4×4×4, the largest force is 0.028 eV/Å.
The gap is 1.98 eV, and the smallest direct one 2.25 eV.
The valence top lies at T_2, and is 61% Ag d, 35% O p and 3% Ag s. Its inverse masses along x, y and z are 0.53, 2.38 and 0.77 per electron mass.
The conduction bottom lies at Γ, and is 46% Ag d, 23% O p, 16% O s and 11% Ag s. Its inverse masses along x, y and z are 0.78, 0.68 and 3.11 per electron mass.
The relaxation and the bands in r²SCAN+rVV10 took 792 s on 60 CPU cores (Intel(R) Xeon(R) Processor).
In our DFT code, on that code's own k-mesh, r²SCAN without rVV10 gives a gap of 2.08 eV and the hybrid with 24.9% exact exchange 4.07 eV. That share is 1/ε∞, with ε∞ = 4.01 from r²SCAN's linear response for S2, since this one's own ε∞ wasn't calculated. Adding the shift gives 3.97 eV.
The bands nearest the valence top, in eV from it:
Γ: -1.88 -1.70 -1.65 -1.50 -1.39 -0.49 -0.33 -0.28 1.98 3.33 4.08 4.15 5.72 6.41 7.23 7.57
X: -2.11 -1.89 -1.77 -1.74 -1.60 -1.44 -0.43 -0.30 2.53 2.79 5.05 5.15 6.56 6.68 6.78 7.50
Y: -1.93 -1.80 -1.68 -1.60 -1.53 -1.45 -0.30 -0.01 2.68 2.71 3.56 3.73 6.64 7.04 7.04 7.58
Z: -1.85 -1.83 -1.46 -1.36 -1.29 -0.47 -0.33 -0.26 3.18 3.23 4.08 4.13 4.64 5.89 8.10 8.11
R_2: -1.83 -1.73 -1.57 -1.56 -1.50 -1.38 -1.30 -1.22 3.01 3.26 3.36 3.58 7.31 7.59 7.70 8.07
T_2: -2.05 -1.81 -1.70 -1.48 -1.38 -1.33 -0.31 0.00 3.00 3.04 3.61 3.73 6.41 6.44 6.89 7.32
U_2: -1.95 -1.80 -1.72 -1.68 -1.60 -1.35 -0.46 -0.35 3.01 3.30 5.02 5.10 6.17 6.46 6.57 6.71
V_2: -1.85 -1.72 -1.69 -1.61 -1.59 -1.55 -1.34 -1.29 2.99 3.19 3.27 3.41 7.73 7.76 8.00 8.17
0.5 of the way from Γ to X: -1.89 -1.76 -1.70 -1.55 -1.43 -1.29 -0.47 -0.17 2.18 3.21 3.83 5.83 6.07 6.53 6.84 7.40
0.5 of the way from Y to Γ: -1.89 -1.67 -1.64 -1.52 -1.44 -1.14 -0.34 -0.14 2.21 3.14 3.83 3.97 6.17 7.07 7.29 7.41
0.5 of the way from Γ to Z: -1.88 -1.74 -1.54 -1.39 -1.34 -0.50 -0.45 -0.17 2.52 3.28 4.10 4.12 5.22 6.10 7.64 8.12
0.5 of the way from R_2 to Γ: -1.91 -1.76 -1.66 -1.53 -1.42 -1.06 -0.87 -0.27 2.46 3.25 3.44 4.47 6.33 7.40 7.60 7.82
0.5 of the way from Γ to T_2: -1.87 -1.80 -1.53 -1.42 -1.38 -0.99 -0.35 -0.13 2.48 3.04 3.89 3.93 5.81 7.21 7.29 7.64
0.5 of the way from U_2 to Γ: -1.89 -1.71 -1.65 -1.57 -1.37 -1.13 -0.48 -0.27 2.44 3.40 3.80 5.70 5.92 6.40 6.84 7.42
0.5 of the way from Γ to V_2: -1.90 -1.75 -1.70 -1.58 -1.45 -1.08 -0.95 -0.37 2.33 3.26 3.46 4.51 6.54 7.29 7.49 7.73
The density of states per eV and atom, smeared by 0.1 eV, against the energy in eV from the valence top. An orbital's share counts only what lies in the atoms' spheres. Energies with no states are left out. Columns: total, H s, O p, Ag d.
-7.4: 0.11 0.02 0.05 0.01
-7.2: 0.42 0.07 0.20 0.03
-7.0: 0.52 0.09 0.25 0.03
-6.8: 0.43 0.08 0.22 0.02
-6.6: 0.25 0.04 0.13 0.01
-6.4: 0.28 0.04 0.14 0.02
-6.2: 0.44 0.07 0.23 0.04
-6.0: 0.43 0.07 0.22 0.03
-5.8: 0.34 0.06 0.19 0.02
-5.6: 0.11 0.02 0.06 0.00
-5.4: 0.01 0.00 0.00 0.00
-5.2: 0.09 0.00 0.04 0.02
-5.0: 0.41 0.00 0.16 0.13
-4.8: 0.72 0.01 0.27 0.25
-4.6: 0.41 0.00 0.14 0.15
-4.4: 0.27 0.00 0.04 0.15
-4.2: 0.64 0.00 0.08 0.37
-4.0: 0.86 0.01 0.15 0.48
-3.8: 0.97 0.01 0.19 0.55
-3.6: 0.88 0.01 0.19 0.48
-3.4: 0.78 0.01 0.19 0.40
-3.2: 0.85 0.01 0.22 0.43
-3.0: 1.04 0.01 0.26 0.55
-2.8: 1.05 0.01 0.28 0.55
-2.6: 0.94 0.01 0.29 0.45
-2.4: 0.83 0.00 0.30 0.36
-2.2: 0.64 0.00 0.28 0.22
-2.0: 0.55 0.00 0.26 0.16
-1.8: 0.67 0.00 0.31 0.22
-1.6: 0.73 0.00 0.34 0.24
-1.4: 0.59 0.00 0.28 0.19
-1.2: 0.21 0.00 0.07 0.08
-1.0: 0.14 0.00 0.03 0.06
-0.8: 0.12 0.00 0.03 0.06
-0.6: 0.14 0.00 0.04 0.07
-0.4: 0.22 0.00 0.06 0.12
-0.2: 0.20 0.00 0.06 0.10
0.0: 0.05 0.00 0.02 0.03
2.0: 0.01 0.00 0.00 0.00
2.2: 0.03 0.00 0.00 0.01
2.4: 0.06 0.00 0.01 0.01
2.6: 0.08 0.00 0.02 0.02
2.8: 0.12 0.00 0.03 0.03
3.0: 0.21 0.00 0.05 0.04
3.2: 0.27 0.00 0.06 0.05
3.4: 0.20 0.00 0.04 0.03
3.6: 0.15 0.00 0.02 0.01
3.8: 0.13 0.00 0.01 0.01
4.0: 0.15 0.00 0.02 0.01
4.2: 0.05 0.00 0.01 0.01
4.4: 0.04 0.00 0.00 0.00
4.6: 0.06 0.00 0.01 0.00
4.8: 0.01 0.00 0.00 0.00
5.0: 0.03 0.00 0.00 0.00
5.2: 0.05 0.00 0.00 0.00
5.4: 0.02 0.00 0.00 0.00
5.6: 0.04 0.00 0.00 0.00
5.8: 0.08 0.00 0.01 0.00
6.0: 0.06 0.00 0.01 0.00
6.2: 0.07 0.00 0.01 0.00
6.4: 0.09 0.00 0.01 0.00
6.6: 0.10 0.00 0.01 0.00
6.8: 0.12 0.00 0.01 0.01
7.0: 0.12 0.00 0.01 0.01
7.2: 0.16 0.00 0.02 0.01
7.4: 0.22 0.00 0.03 0.01
7.6: 0.22 0.00 0.03 0.01
7.8: 0.21 0.00 0.03 0.01
8.0: 0.17 0.00 0.02 0.01
8.2: 0.23 0.00 0.03 0.01
8.4: 0.19 0.00 0.02 0.01
8.6: 0.24 0.00 0.03 0.01
8.8: 0.30 0.01 0.04 0.01
9.0: 0.29 0.01 0.04 0.01
9.2: 0.25 0.00 0.04 0.01
9.4: 0.22 0.00 0.03 0.01
9.6: 0.19 0.00 0.02 0.01
9.8: 0.22 0.01 0.03 0.01
10.0: 0.26 0.01 0.03 0.01
10.2: 0.22 0.01 0.03 0.01
10.4: 0.19 0.01 0.03 0.01
10.6: 0.23 0.01 0.04 0.01
10.8: 0.33 0.01 0.05 0.01
11.0: 0.30 0.01 0.04 0.01
11.2: 0.28 0.01 0.04 0.01
11.4: 0.25 0.01 0.03 0.01
11.6: 0.24 0.01 0.03 0.01
11.8: 0.29 0.01 0.04 0.01
12.0: 0.36 0.02 0.05 0.01
12.2: 0.40 0.02 0.05 0.01
12.4: 0.39 0.02 0.04 0.01
12.6: 0.36 0.02 0.04 0.01
12.8: 0.32 0.01 0.03 0.01
13.0: 0.29 0.01 0.03 0.01
13.2: 0.30 0.01 0.03 0.01
13.4: 0.30 0.01 0.03 0.01
13.6: 0.34 0.01 0.03 0.01
13.8: 0.37 0.02 0.04 0.01
14.0: 0.34 0.02 0.04 0.01

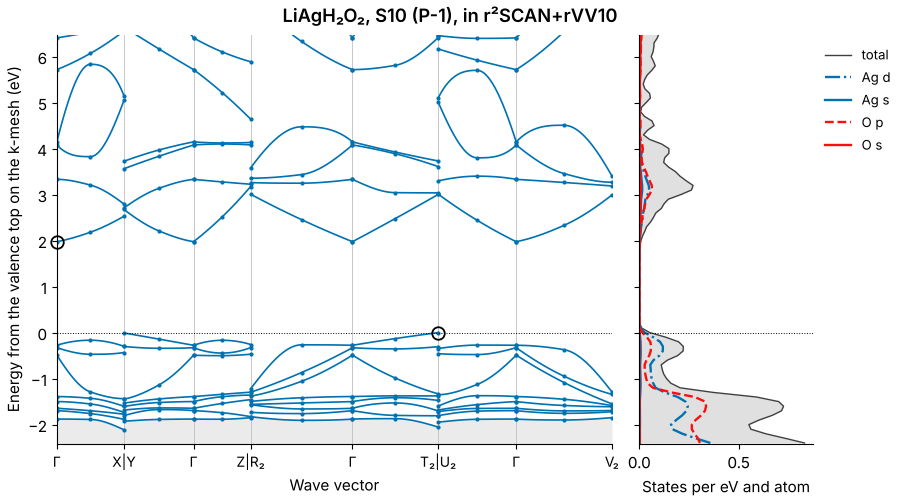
Bands and density of states of S10, in its cell of 24 atoms. The gap is 1.98 eV and indirect. The valence top lies at T₂ with most weight on Ag d, and the conduction bottom at Γ with most on Ag d. Dots are calculated levels and lines join them in order of energy; only 16 bands round the valence top were kept, and any others lie in the grey areas. Rings mark the band edges.

S189, an ordered state, has 48 atoms in the cell that was calculated.
Relaxed:
P1; a 6.092, b 6.206, c 13.842, α 78.3, β 85.1, γ 61.6
Li 0.837 0.664 0.433
Li 0.342 0.398 0.049
Li 0.712 0.216 0.938
Li 0.199 0.011 0.549
Li 0.817 0.165 0.438
Li 0.314 0.917 0.052
Li 0.675 0.753 0.935
Li 0.188 0.510 0.556
Ag 0.165 0.628 0.249
Ag 0.672 0.614 0.235
Ag 0.353 0.540 0.756
Ag 0.850 0.532 0.737
Ag 0.158 0.126 0.252
Ag 0.657 0.109 0.240
Ag 0.361 0.049 0.747
Ag 0.870 0.024 0.737
H 0.208 0.841 0.413
H 0.482 0.010 0.403
H 0.860 0.167 0.086
H 0.644 0.524 0.076
H 0.335 0.252 0.906
H 0.008 0.369 0.910
H 0.516 0.630 0.589
H 0.727 0.810 0.574
H 0.303 0.364 0.414
H 0.504 0.553 0.401
H 0.981 0.778 0.078
H 0.999 0.388 0.086
H 0.181 0.952 0.903
H 0.037 0.740 0.903
H 0.538 0.160 0.585
H 0.803 0.327 0.578
O 0.170 0.014 0.407
O 0.637 0.022 0.393
O 0.156 0.710 0.094
O 0.687 0.201 0.085
O 0.356 0.399 0.907
O 0.893 0.905 0.891
O 0.345 0.665 0.604
O 0.835 0.632 0.581
O 0.188 0.542 0.406
O 0.677 0.512 0.387
O 0.147 0.225 0.098
O 0.663 0.671 0.080
O 0.332 0.969 0.902
O 0.835 0.444 0.890
O 0.380 0.153 0.594
O 0.846 0.153 0.583
Li has 4 O at 1.86–2.05 Å; Ag has 2 O at 2.08–2.13 Å; H has 1 O at 0.97–0.98 Å.
By those neighbours, the Li polyhedra share corners and edges with one another and form chains; no two Ag share an anion; no two H share an anion. All the bonds between cations and anions together form a three-dimensional network.
Volume 9.39 Å³/atom. Energy +12.4 meV/atom above DFT's lowest, where the learned potential had +11.2 above its own lowest of these.
On the final k-mesh, 5×4×2, the largest force is 0.034 eV/Å.
The gap is 2.06 eV, and the smallest direct one 2.10 eV.
The valence top lies at k = (0.000, 0.000, 0.500) in the calculated cell's axes, and is 62% Ag d, 34% O p and 4% Ag s. Its inverse masses along x, y and z are 1.77, 0.54 and 0.46 per electron mass.
The conduction bottom lies at k = (0.000, 0.000, 0.000) in the calculated cell's axes, and is 46% Ag d, 22% O p, 16% O s and 10% Ag s. Its inverse masses along x, y and z are 0.78, 0.81 and 3.09 per electron mass.
The relaxation and the bands in r²SCAN+rVV10 took 29.12 CPU core-hours.
In our DFT code, on that code's own k-mesh, r²SCAN without rVV10 gives a gap of 2.09 eV and the hybrid with 25.1% exact exchange 4.10 eV. That share is 1/ε∞, with ε∞ = 3.98 from r²SCAN's linear response for this state. Adding the shift gives 4.06 eV.
The r²SCAN and hybrid runs together took 1.1 CPU core-hours.

S19, an ordered state, has 24 atoms in the cell that was calculated.
Its relaxation, from the learned potential's structure, with the volume in Å³/atom, the pressure in GPa, the largest force in eV/Å and the energy in meV/atom above the last step's:
9.721 +0.14 0.218 +1.89
9.527 +0.90 0.206 +1.14
9.459 -0.09 0.068 +0.19
9.480 -0.09 0.072 +0.08
9.491 -0.08 0.021 0.00
Relaxed:
P21/c; a 6.945, b 6.744, c 5.002, α 90.0, β 103.5, γ 90.0
Li 4e 0.117 0.873 0.923
Ag 4e 0.513 0.875 0.746
H 4e 0.825 0.024 0.537
H 4e 0.833 0.789 0.056
O 4e 0.176 0.370 0.608
O 4e 0.206 0.871 0.597
Li has 4 O at 1.88–2.00 Å; Ag has 2 O at 2.09–2.11 Å; H has 1 O at 0.96–0.98 Å.
By those neighbours, the Li polyhedra share corners and edges with one another and form sheets; no two Ag share an anion; no two H share an anion. All the bonds between cations and anions together form a three-dimensional network.

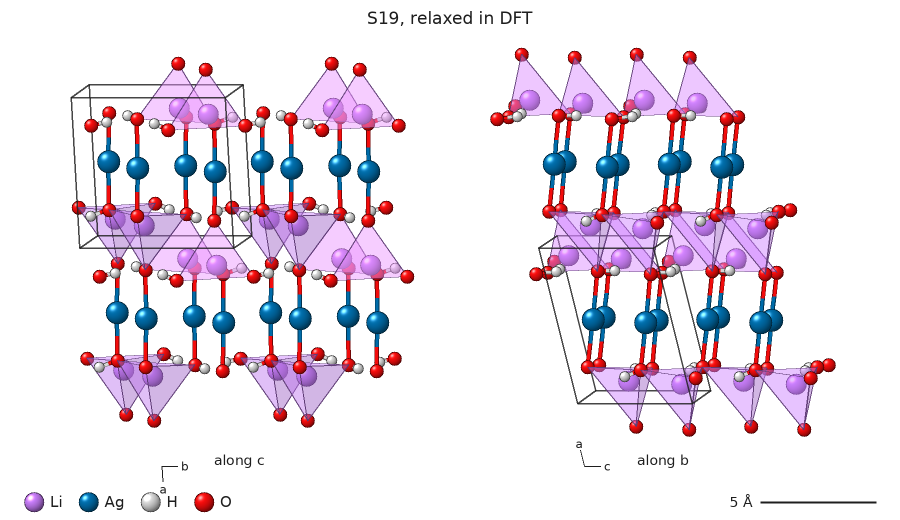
S19, relaxed in DFT, seen along c (left) and along b (right), with its conventional cell outlined. Polyhedra are drawn round Li.

Volume 9.49 Å³/atom. Energy +7.7 meV/atom above DFT's lowest, where the learned potential had +4.1 above its own lowest of these.
On the final k-mesh, 5×4×4, the largest force is 0.019 eV/Å.
The gap is 1.84 eV, and direct.
The valence top lies at Γ, and is 60% Ag d, 36% O p and 3% Ag s. Its inverse masses along x, y and z are 0.86, 0.25 and 2.21 per electron mass.
The conduction bottom lies at Γ, and is 46% Ag d, 22% O p, 17% O s and 10% Ag s. Its inverse masses along x, y and z are 2.77, 0.77 and 1.05 per electron mass.
The relaxation and the bands in r²SCAN+rVV10 took 501 s on 60 CPU cores (AMD EPYC).
In our DFT code, on that code's own k-mesh, r²SCAN without rVV10 gives a gap of 1.87 eV and the hybrid with 24.9% exact exchange 3.84 eV. That share is 1/ε∞, with ε∞ = 4.01 from r²SCAN's linear response for S2, since this one's own ε∞ wasn't calculated. Adding the shift gives 3.80 eV.
The bands nearest the valence top, in eV from it:
Γ: -2.16 -1.92 -1.68 -1.65 -1.57 -1.24 -1.23 0.00 1.84 3.71 3.76 4.10 5.37 6.62 7.61 7.86
Z: -2.27 -2.27 -1.78 -1.78 -1.63 -1.63 -0.23 -0.23 2.37 2.37 5.56 5.56 6.37 6.37 6.83 6.83
D: -1.82 -1.82 -1.51 -1.51 -1.45 -1.45 -1.30 -1.30 3.01 3.01 3.03 3.03 6.96 6.96 7.28 7.28
B: -1.93 -1.93 -1.82 -1.82 -1.50 -1.50 -0.56 -0.56 2.85 2.85 3.15 3.15 6.06 6.06 6.87 6.87
A: -2.17 -2.17 -1.90 -1.90 -1.39 -1.39 -0.49 -0.49 2.99 2.99 3.13 3.13 5.83 5.83 6.54 6.54
E: -1.87 -1.87 -1.53 -1.53 -1.45 -1.45 -1.30 -1.30 3.02 3.02 3.10 3.10 6.84 6.84 7.28 7.28
C_2: -2.21 -2.21 -1.75 -1.75 -1.49 -1.49 -0.39 -0.39 3.03 3.03 5.42 5.42 5.51 5.51 6.83 6.83
Y_2: -2.24 -1.87 -1.73 -1.46 -1.41 -1.00 -0.93 -0.33 3.07 3.56 3.64 3.91 4.22 7.00 7.24 8.18
0.5 of the way from Γ to Z: -2.22 -2.01 -1.87 -1.70 -1.65 -1.59 -0.60 -0.05 1.99 2.91 4.50 5.03 5.71 6.64 7.08 7.65
0.5 of the way from Z to D: -2.14 -2.14 -1.80 -1.80 -1.55 -1.55 -0.46 -0.46 2.56 2.56 4.00 4.00 6.52 6.52 7.49 7.49
0.5 of the way from D to B: -1.85 -1.85 -1.76 -1.76 -1.50 -1.50 -0.84 -0.84 2.90 2.90 3.12 3.12 6.57 6.57 7.02 7.02
0.5 of the way from B to Γ: -2.12 -1.88 -1.71 -1.62 -1.54 -0.98 -0.95 -0.73 2.19 3.48 3.52 3.55 5.79 6.49 6.61 7.44
0.5 of the way from Γ to A: -2.22 -1.95 -1.74 -1.54 -1.48 -0.99 -0.91 -0.75 2.27 3.50 3.56 3.56 5.55 6.51 6.75 7.17
0.5 of the way from A to E: -2.02 -2.02 -1.85 -1.85 -1.40 -1.40 -0.81 -0.81 3.00 3.00 3.12 3.12 6.37 6.37 6.80 6.80
0.5 of the way from E to Z: -2.22 -2.22 -1.83 -1.83 -1.49 -1.49 -0.44 -0.44 2.61 2.61 3.97 3.97 6.46 6.46 7.71 7.71
0.5 of the way from Z to C_2: -2.19 -2.19 -1.78 -1.78 -1.57 -1.57 -0.30 -0.30 2.69 2.69 5.47 5.47 5.93 5.93 6.82 6.82
0.5 of the way from C_2 to Y_2: -2.37 -1.83 -1.74 -1.68 -1.47 -1.45 -0.54 -0.34 3.06 3.11 4.32 4.58 4.91 6.56 6.93 7.36
0.5 of the way from Y_2 to Γ: -2.23 -1.95 -1.71 -1.54 -1.52 -1.10 -1.05 -0.15 2.37 3.64 3.70 4.00 4.86 6.95 7.22 8.10
The density of states per eV and atom, smeared by 0.1 eV, against the energy in eV from the valence top. An orbital's share counts only what lies in the atoms' spheres. Energies with no states are left out. Columns: total, H s, O p, Ag d.
-8.0: 0.05 0.01 0.02 0.00
-7.8: 0.17 0.03 0.08 0.01
-7.6: 0.34 0.06 0.16 0.02
-7.4: 0.27 0.05 0.13 0.01
-7.2: 0.21 0.04 0.10 0.01
-7.0: 0.38 0.07 0.20 0.02
-6.8: 0.20 0.04 0.10 0.01
-6.6: 0.13 0.02 0.07 0.01
-6.4: 0.49 0.07 0.25 0.07
-6.2: 0.25 0.04 0.13 0.03
-6.0: 0.15 0.03 0.09 0.01
-5.8: 0.48 0.08 0.28 0.01
-5.6: 0.21 0.04 0.12 0.01
-5.4: 0.06 0.00 0.02 0.01
-5.2: 0.33 0.00 0.13 0.10
-5.0: 0.62 0.01 0.24 0.21
-4.8: 0.62 0.01 0.24 0.22
-4.6: 0.12 0.00 0.04 0.05
-4.4: 0.55 0.00 0.11 0.28
-4.2: 0.77 0.00 0.11 0.45
-4.0: 0.72 0.00 0.10 0.44
-3.8: 1.11 0.00 0.21 0.62
-3.6: 0.82 0.00 0.23 0.38
-3.4: 0.75 0.00 0.24 0.30
-3.2: 0.92 0.01 0.26 0.44
-3.0: 1.15 0.01 0.31 0.60
-2.8: 1.29 0.01 0.32 0.73
-2.6: 0.99 0.01 0.29 0.53
-2.4: 0.67 0.00 0.30 0.22
-2.2: 0.53 0.00 0.29 0.11
-2.0: 0.32 0.00 0.14 0.11
-1.8: 0.67 0.00 0.27 0.25
-1.6: 0.60 0.00 0.26 0.21
-1.4: 0.47 0.00 0.22 0.15
-1.2: 0.12 0.00 0.03 0.05
-1.0: 0.15 0.00 0.03 0.07
-0.8: 0.11 0.00 0.03 0.06
-0.6: 0.27 0.00 0.07 0.15
-0.4: 0.19 0.00 0.05 0.10
-0.2: 0.06 0.00 0.02 0.03
0.0: 0.02 0.00 0.01 0.01
1.8: 0.01 0.00 0.00 0.00
2.0: 0.02 0.00 0.00 0.00
2.2: 0.04 0.00 0.01 0.01
2.4: 0.08 0.00 0.02 0.02
2.6: 0.10 0.00 0.02 0.02
2.8: 0.16 0.00 0.04 0.03
3.0: 0.34 0.00 0.08 0.06
3.2: 0.23 0.00 0.04 0.03
3.4: 0.17 0.00 0.02 0.02
3.6: 0.12 0.00 0.02 0.01
3.8: 0.09 0.00 0.01 0.01
4.0: 0.03 0.00 0.00 0.00
4.2: 0.06 0.00 0.00 0.00
4.4: 0.14 0.00 0.01 0.01
4.6: 0.03 0.00 0.00 0.00
4.8: 0.03 0.00 0.00 0.00
5.0: 0.06 0.00 0.01 0.00
5.2: 0.04 0.00 0.00 0.00
5.4: 0.05 0.00 0.00 0.00
5.6: 0.06 0.00 0.01 0.00
5.8: 0.08 0.00 0.01 0.00
6.0: 0.10 0.00 0.01 0.00
6.2: 0.10 0.00 0.01 0.01
6.4: 0.17 0.00 0.02 0.01
6.6: 0.16 0.00 0.02 0.01
6.8: 0.21 0.01 0.02 0.01
7.0: 0.18 0.01 0.02 0.01
7.2: 0.11 0.00 0.01 0.01
7.4: 0.23 0.01 0.02 0.01
7.6: 0.14 0.00 0.02 0.01
7.8: 0.17 0.00 0.02 0.00
8.0: 0.24 0.01 0.03 0.01
8.2: 0.12 0.00 0.02 0.00
8.4: 0.17 0.01 0.02 0.01
8.6: 0.27 0.01 0.03 0.01
8.8: 0.30 0.01 0.03 0.01
9.0: 0.26 0.01 0.04 0.01
9.2: 0.23 0.00 0.04 0.01
9.4: 0.27 0.01 0.04 0.01
9.6: 0.42 0.01 0.06 0.01
9.8: 0.27 0.01 0.04 0.01
10.0: 0.25 0.01 0.03 0.01
10.2: 0.31 0.01 0.04 0.01
10.4: 0.32 0.01 0.04 0.01
10.6: 0.20 0.01 0.03 0.01
10.8: 0.22 0.01 0.03 0.01
11.0: 0.26 0.01 0.03 0.01
11.2: 0.30 0.01 0.03 0.01
11.4: 0.27 0.01 0.03 0.01
11.6: 0.23 0.01 0.02 0.01
11.8: 0.26 0.01 0.03 0.01
12.0: 0.28 0.01 0.03 0.01
12.2: 0.27 0.01 0.03 0.01
12.4: 0.24 0.01 0.02 0.01
12.6: 0.25 0.01 0.02 0.01
12.8: 0.37 0.01 0.03 0.01
13.0: 0.35 0.01 0.03 0.01
13.2: 0.30 0.01 0.03 0.01
13.4: 0.31 0.01 0.03 0.01
13.6: 0.33 0.01 0.03 0.01
13.8: 0.35 0.01 0.03 0.01
14.0: 0.37 0.01 0.04 0.01

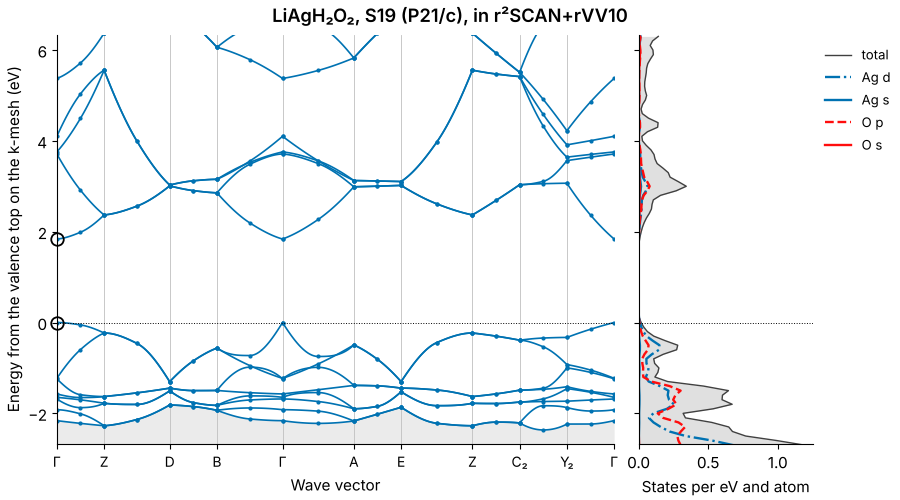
Bands and density of states of S19, in its cell of 24 atoms. The gap is 1.84 eV and direct. The valence top lies at Γ with most weight on Ag d, and the conduction bottom at Γ with most on Ag d. Dots are calculated levels and lines join them in order of energy; only 16 bands round the valence top were kept, and any others lie in the grey areas. Rings mark the band edges.

S2, an ordered state, has 24 atoms in the cell that was calculated.
Its relaxation, from the learned potential's structure, with the volume in Å³/atom, the pressure in GPa, the largest force in eV/Å and the energy in meV/atom above the last step's:
9.427 +0.31 0.231 +2.00
9.240 +1.07 0.230 +1.26
9.197 -0.35 0.123 +0.47
9.239 -0.12 0.112 +0.42
9.259 -0.12 0.032 +0.05
9.223 -0.03 0.025 0.00
Relaxed:
P21/c; a 7.105, b 5.868, c 5.561, α 90.0, β 107.3, γ 90.0
Li 4e 0.387 0.661 0.030
Ag 4e 0.981 0.614 0.237
H 4e 0.329 0.435 0.651
H 4e 0.311 0.075 0.805
O 4e 0.712 0.089 0.186
O 4e 0.327 0.115 0.317
Li has 4 O at 1.90–1.98 Å; Ag has 2 O at 2.10–2.12 Å; H has 1 O at 0.97–0.98 Å.
By those neighbours, the Li polyhedra share corners and edges with one another and form sheets; no two Ag share an anion; no two H share an anion. All the bonds between cations and anions together form a three-dimensional network.

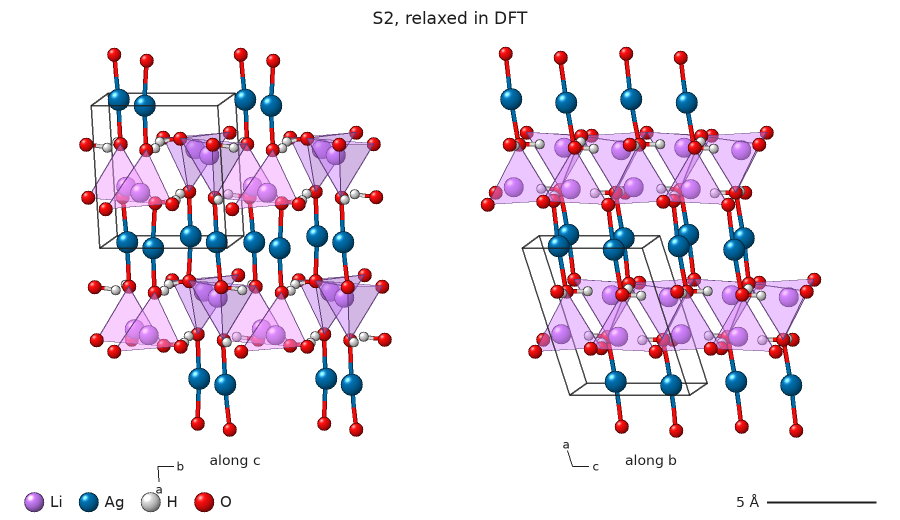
S2, relaxed in DFT, seen along c (left) and along b (right), with its conventional cell outlined. Polyhedra are drawn round Li.

Volume 9.22 Å³/atom. Energy 0.0 meV/atom above DFT's lowest, where the learned potential had +0.8 above its own lowest of these.
On the final k-mesh, 5×4×4, the largest force is 0.036 eV/Å.
The gap is 1.99 eV, and the smallest direct one 2.29 eV.
The valence top lies at k = (0.400, 0.000, 0.500) in the calculated cell's axes, and is 61% Ag d, 35% O p and 3% Ag s. Its inverse masses along x, y and z are 0.84, 0.69 and 0.34 per electron mass.
The conduction bottom lies at Γ, and is 46% Ag d, 22% O p, 16% O s and 11% Ag s. Its inverse masses along x, y and z are 3.07, 0.77 and 0.85 per electron mass.
The relaxation and the bands in r²SCAN+rVV10 took 7.37 CPU core-hours.
In our DFT code, on that code's own k-mesh, r²SCAN without rVV10 gives a gap of 2.05 eV and the hybrid with 24.9% exact exchange 4.04 eV. That share is 1/ε∞, with ε∞ = 4.01 from r²SCAN's linear response for this state. Adding the shift gives 3.98 eV.
The r²SCAN and hybrid runs together took 0.28 CPU core-hours.
The bands nearest the valence top, in eV from it:
Γ: -1.72 -1.69 -1.60 -1.57 -1.42 -0.61 -0.45 -0.29 1.99 3.31 3.86 4.42 5.68 5.84 7.20 7.92
Z: -1.84 -1.84 -1.75 -1.75 -1.61 -1.61 -0.39 -0.39 2.59 2.59 5.12 5.12 6.46 6.46 7.03 7.03
D: -1.77 -1.77 -1.76 -1.76 -1.55 -1.55 -1.43 -1.43 3.08 3.08 3.27 3.27 7.75 7.75 7.77 7.77
B: -1.83 -1.83 -1.64 -1.64 -1.42 -1.42 -0.31 -0.31 2.73 2.73 3.64 3.64 6.82 6.82 7.09 7.09
A: -1.88 -1.88 -1.58 -1.58 -1.44 -1.44 -0.02 -0.02 3.08 3.08 3.78 3.78 6.41 6.41 7.29 7.29
E: -1.73 -1.73 -1.72 -1.72 -1.26 -1.26 -1.24 -1.24 3.39 3.39 3.42 3.42 7.46 7.46 8.04 8.04
C_2: -1.95 -1.95 -1.70 -1.70 -1.53 -1.53 -0.32 -0.32 3.27 3.27 5.17 5.17 6.24 6.24 6.75 6.75
Y_2: -1.78 -1.76 -1.59 -1.49 -1.41 -0.44 -0.24 -0.09 3.18 3.42 3.83 4.49 4.65 6.41 7.64 8.14
0.1 of the way from Γ to Z: -1.72 -1.70 -1.60 -1.57 -1.42 -0.66 -0.45 -0.28 2.00 3.33 3.77 4.56 5.70 5.85 7.20 7.91
0.2 of the way from Γ to Z: -1.72 -1.71 -1.60 -1.59 -1.44 -0.80 -0.45 -0.25 2.03 3.40 3.59 4.83 5.76 5.89 7.22 7.90
0.3 of the way from Γ to Z: -1.73 -1.71 -1.61 -1.60 -1.47 -0.98 -0.45 -0.24 2.07 3.41 3.50 5.16 5.85 5.94 7.24 7.69
0.4 of the way from Γ to Z: -1.76 -1.70 -1.65 -1.60 -1.50 -1.20 -0.45 -0.24 2.12 3.26 3.64 5.49 5.98 6.01 7.23 7.33
0.5 of the way from Γ to Z: -1.78 -1.72 -1.67 -1.60 -1.55 -1.41 -0.45 -0.26 2.18 3.12 3.82 5.79 6.09 6.16 6.89 7.30
0.6 of the way from Γ to Z: -1.82 -1.79 -1.68 -1.61 -1.60 -1.56 -0.44 -0.29 2.25 3.00 4.03 6.04 6.17 6.38 6.51 7.32
0.7 of the way from Γ to Z: -1.92 -1.80 -1.72 -1.66 -1.61 -1.60 -0.43 -0.32 2.33 2.89 4.26 6.12 6.23 6.29 6.58 7.30
0.8 of the way from Γ to Z: -1.90 -1.79 -1.77 -1.68 -1.62 -1.60 -0.42 -0.35 2.41 2.78 4.52 5.78 6.36 6.37 6.74 7.25
0.9 of the way from Γ to Z: -1.88 -1.81 -1.77 -1.72 -1.62 -1.61 -0.41 -0.37 2.50 2.68 4.81 5.44 6.42 6.45 6.88 7.16
0.1 of the way from Z to D: -1.85 -1.85 -1.75 -1.75 -1.61 -1.61 -0.41 -0.41 2.59 2.59 5.01 5.01 6.58 6.58 7.04 7.04
0.2 of the way from Z to D: -1.85 -1.85 -1.75 -1.75 -1.61 -1.61 -0.45 -0.45 2.61 2.61 4.78 4.78 6.82 6.82 7.13 7.13
0.3 of the way from Z to D: -1.85 -1.85 -1.74 -1.74 -1.61 -1.61 -0.51 -0.51 2.64 2.64 4.51 4.51 6.96 6.96 7.41 7.41
0.4 of the way from Z to D: -1.84 -1.84 -1.74 -1.74 -1.61 -1.61 -0.60 -0.60 2.69 2.69 4.25 4.25 7.04 7.04 7.79 7.79
0.5 of the way from Z to D: -1.84 -1.84 -1.74 -1.74 -1.61 -1.61 -0.72 -0.72 2.74 2.74 4.01 4.01 7.11 7.11 8.13 8.13
0.6 of the way from Z to D: -1.83 -1.83 -1.73 -1.73 -1.61 -1.61 -0.86 -0.86 2.80 2.80 3.80 3.80 7.20 7.20 8.28 8.28
0.7 of the way from Z to D: -1.82 -1.82 -1.73 -1.73 -1.61 -1.61 -1.02 -1.02 2.87 2.87 3.61 3.61 7.31 7.31 8.24 8.24
0.8 of the way from Z to D: -1.81 -1.81 -1.73 -1.73 -1.60 -1.60 -1.18 -1.18 2.95 2.95 3.46 3.46 7.44 7.44 8.10 8.10
0.9 of the way from Z to D: -1.79 -1.79 -1.74 -1.74 -1.58 -1.58 -1.34 -1.34 3.03 3.03 3.33 3.33 7.59 7.59 7.93 7.93
0.1 of the way from D to B: -1.78 -1.78 -1.75 -1.75 -1.55 -1.55 -1.39 -1.39 3.06 3.06 3.29 3.29 7.71 7.71 7.78 7.78
0.2 of the way from D to B: -1.80 -1.80 -1.73 -1.73 -1.54 -1.54 -1.28 -1.28 3.01 3.01 3.34 3.34 7.63 7.63 7.76 7.76
0.3 of the way from D to B: -1.82 -1.82 -1.71 -1.71 -1.53 -1.53 -1.14 -1.14 2.96 2.96 3.39 3.39 7.53 7.53 7.70 7.70
0.4 of the way from D to B: -1.82 -1.82 -1.69 -1.69 -1.51 -1.51 -0.98 -0.98 2.91 2.91 3.44 3.44 7.41 7.41 7.61 7.61
0.5 of the way from D to B: -1.83 -1.83 -1.68 -1.68 -1.50 -1.50 -0.82 -0.82 2.86 2.86 3.49 3.49 7.29 7.29 7.49 7.49
0.6 of the way from D to B: -1.83 -1.83 -1.66 -1.66 -1.47 -1.47 -0.66 -0.66 2.81 2.81 3.54 3.54 7.16 7.16 7.36 7.36
0.7 of the way from D to B: -1.83 -1.83 -1.65 -1.65 -1.45 -1.45 -0.52 -0.52 2.78 2.78 3.58 3.58 7.03 7.03 7.25 7.25
0.8 of the way from D to B: -1.83 -1.83 -1.65 -1.65 -1.43 -1.43 -0.41 -0.41 2.75 2.75 3.61 3.61 6.92 6.92 7.16 7.16
0.9 of the way from D to B: -1.83 -1.83 -1.64 -1.64 -1.42 -1.42 -0.34 -0.34 2.73 2.73 3.63 3.63 6.85 6.85 7.11 7.11
0.1 of the way from B to Γ: -1.84 -1.81 -1.64 -1.64 -1.42 -1.41 -0.35 -0.28 2.63 2.82 3.58 3.72 6.75 6.81 7.04 7.23
0.2 of the way from B to Γ: -1.85 -1.80 -1.63 -1.63 -1.42 -1.41 -0.40 -0.26 2.54 2.90 3.56 3.83 6.59 6.80 7.10 7.34
0.3 of the way from B to Γ: -1.86 -1.78 -1.63 -1.60 -1.42 -1.38 -0.44 -0.25 2.44 2.98 3.56 3.95 6.41 6.83 7.18 7.37
0.4 of the way from B to Γ: -1.85 -1.76 -1.62 -1.56 -1.42 -1.29 -0.48 -0.25 2.34 3.05 3.60 4.06 6.24 6.88 7.24 7.26
0.5 of the way from B to Γ: -1.84 -1.74 -1.61 -1.54 -1.42 -1.13 -0.52 -0.26 2.25 3.12 3.65 4.17 6.08 6.86 7.11 7.31
0.6 of the way from B to Γ: -1.81 -1.72 -1.61 -1.54 -1.42 -0.94 -0.55 -0.27 2.16 3.18 3.71 4.26 5.95 6.60 7.23 7.31
0.7 of the way from B to Γ: -1.78 -1.71 -1.60 -1.55 -1.42 -0.75 -0.58 -0.28 2.09 3.23 3.77 4.33 5.84 6.31 7.28 7.42
0.8 of the way from B to Γ: -1.75 -1.70 -1.60 -1.56 -1.42 -0.60 -0.59 -0.28 2.04 3.27 3.82 4.38 5.75 6.06 7.24 7.64
0.9 of the way from B to Γ: -1.73 -1.69 -1.60 -1.57 -1.42 -0.61 -0.49 -0.29 2.00 3.30 3.85 4.41 5.70 5.90 7.21 7.83
0.1 of the way from Γ to A: -1.73 -1.69 -1.60 -1.57 -1.42 -0.60 -0.47 -0.28 2.02 3.29 3.86 4.42 5.70 5.93 7.21 7.84
0.2 of the way from Γ to A: -1.75 -1.69 -1.61 -1.56 -1.42 -0.56 -0.54 -0.26 2.08 3.22 3.85 4.41 5.73 6.16 7.26 7.66
0.3 of the way from Γ to A: -1.77 -1.69 -1.63 -1.56 -1.42 -0.65 -0.51 -0.21 2.19 3.16 3.82 4.38 5.77 6.49 7.34 7.47
0.4 of the way from Γ to A: -1.80 -1.71 -1.64 -1.54 -1.43 -0.79 -0.44 -0.16 2.32 3.11 3.79 4.33 5.83 6.86 7.30 7.46
0.5 of the way from Γ to A: -1.83 -1.73 -1.64 -1.53 -1.43 -0.95 -0.36 -0.10 2.47 3.09 3.76 4.26 5.90 7.15 7.17 7.62
0.6 of the way from Γ to A: -1.85 -1.76 -1.64 -1.52 -1.44 -1.12 -0.28 -0.05 2.63 3.09 3.73 4.17 5.97 7.06 7.20 7.72
0.7 of the way from Γ to A: -1.87 -1.81 -1.63 -1.52 -1.44 -1.27 -0.20 -0.01 2.78 3.10 3.70 4.07 6.05 6.93 7.16 7.60
0.8 of the way from Γ to A: -1.88 -1.85 -1.62 -1.53 -1.45 -1.37 -0.13 0.01 2.91 3.12 3.70 3.96 6.15 6.76 7.16 7.48
0.9 of the way from Γ to A: -1.88 -1.87 -1.60 -1.55 -1.45 -1.42 -0.06 0.01 3.01 3.11 3.72 3.86 6.27 6.58 7.21 7.38
0.1 of the way from A to E: -1.88 -1.88 -1.58 -1.58 -1.44 -1.44 -0.04 -0.04 3.08 3.08 3.77 3.77 6.43 6.43 7.33 7.33
0.2 of the way from A to E: -1.89 -1.89 -1.58 -1.58 -1.45 -1.45 -0.12 -0.12 3.09 3.09 3.75 3.75 6.48 6.48 7.45 7.45
0.3 of the way from A to E: -1.91 -1.91 -1.59 -1.59 -1.47 -1.47 -0.23 -0.23 3.11 3.11 3.72 3.72 6.57 6.57 7.64 7.64
0.4 of the way from A to E: -1.93 -1.93 -1.60 -1.60 -1.48 -1.48 -0.37 -0.37 3.14 3.14 3.69 3.69 6.68 6.68 7.85 7.85
0.5 of the way from A to E: -1.93 -1.93 -1.62 -1.62 -1.48 -1.48 -0.53 -0.53 3.17 3.17 3.65 3.65 6.82 6.82 8.04 8.04
0.6 of the way from A to E: -1.88 -1.88 -1.65 -1.65 -1.47 -1.47 -0.69 -0.69 3.21 3.21 3.60 3.60 6.98 6.98 8.15 8.15
0.7 of the way from A to E: -1.83 -1.83 -1.67 -1.67 -1.45 -1.45 -0.85 -0.85 3.26 3.26 3.55 3.55 7.14 7.14 8.17 8.17
0.8 of the way from A to E: -1.78 -1.78 -1.69 -1.69 -1.40 -1.40 -1.00 -1.00 3.30 3.30 3.50 3.50 7.29 7.29 8.13 8.13
0.9 of the way from A to E: -1.75 -1.75 -1.71 -1.71 -1.34 -1.34 -1.13 -1.13 3.35 3.35 3.46 3.46 7.41 7.41 8.07 8.07
0.1 of the way from E to Z: -1.76 -1.76 -1.70 -1.70 -1.39 -1.39 -1.09 -1.09 3.31 3.31 3.49 3.49 7.42 7.42 8.10 8.10
0.2 of the way from E to Z: -1.80 -1.80 -1.69 -1.69 -1.50 -1.50 -0.93 -0.93 3.22 3.22 3.58 3.58 7.33 7.33 8.25 8.25
0.3 of the way from E to Z: -1.85 -1.85 -1.69 -1.69 -1.56 -1.56 -0.78 -0.78 3.12 3.12 3.69 3.69 7.24 7.24 8.40 8.40
0.4 of the way from E to Z: -1.88 -1.88 -1.70 -1.70 -1.58 -1.58 -0.65 -0.65 3.02 3.02 3.83 3.83 7.16 7.16 8.43 8.43
0.5 of the way from E to Z: -1.89 -1.89 -1.72 -1.72 -1.59 -1.59 -0.55 -0.55 2.91 2.91 4.01 4.01 7.09 7.09 8.29 8.29
0.6 of the way from E to Z: -1.89 -1.89 -1.74 -1.74 -1.59 -1.59 -0.48 -0.48 2.81 2.81 4.22 4.22 7.03 7.03 7.94 7.94
0.7 of the way from E to Z: -1.88 -1.88 -1.75 -1.75 -1.60 -1.60 -0.43 -0.43 2.72 2.72 4.48 4.48 6.96 6.96 7.51 7.51
0.8 of the way from E to Z: -1.86 -1.86 -1.75 -1.75 -1.60 -1.60 -0.41 -0.41 2.65 2.65 4.75 4.75 6.84 6.84 7.17 7.17
0.9 of the way from E to Z: -1.85 -1.85 -1.75 -1.75 -1.61 -1.61 -0.40 -0.40 2.60 2.60 5.00 5.00 6.59 6.59 7.05 7.05
0.1 of the way from Z to C_2: -1.84 -1.84 -1.75 -1.75 -1.61 -1.61 -0.39 -0.39 2.60 2.60 5.12 5.12 6.47 6.47 7.00 7.00
0.2 of the way from Z to C_2: -1.84 -1.84 -1.75 -1.75 -1.61 -1.61 -0.39 -0.39 2.65 2.65 5.12 5.12 6.49 6.49 6.93 6.93
0.3 of the way from Z to C_2: -1.84 -1.84 -1.74 -1.74 -1.60 -1.60 -0.38 -0.38 2.73 2.73 5.13 5.13 6.51 6.51 6.83 6.83
0.4 of the way from Z to C_2: -1.85 -1.85 -1.73 -1.73 -1.59 -1.59 -0.37 -0.37 2.82 2.82 5.13 5.13 6.53 6.53 6.73 6.73
0.5 of the way from Z to C_2: -1.87 -1.87 -1.72 -1.72 -1.57 -1.57 -0.36 -0.36 2.92 2.92 5.14 5.14 6.53 6.53 6.67 6.67
0.6 of the way from Z to C_2: -1.89 -1.89 -1.71 -1.71 -1.56 -1.56 -0.35 -0.35 3.03 3.03 5.15 5.15 6.46 6.46 6.67 6.67
0.7 of the way from Z to C_2: -1.92 -1.92 -1.71 -1.71 -1.55 -1.55 -0.34 -0.34 3.12 3.12 5.16 5.16 6.37 6.37 6.70 6.70
0.8 of the way from Z to C_2: -1.93 -1.93 -1.71 -1.71 -1.54 -1.54 -0.33 -0.33 3.20 3.20 5.17 5.17 6.30 6.30 6.72 6.72
0.9 of the way from Z to C_2: -1.95 -1.95 -1.71 -1.71 -1.53 -1.53 -0.32 -0.32 3.25 3.25 5.17 5.17 6.25 6.25 6.74 6.74
0.1 of the way from C_2 to Y_2: -1.97 -1.93 -1.74 -1.66 -1.53 -1.53 -0.35 -0.29 3.26 3.29 4.88 5.49 5.99 6.48 6.73 6.74
0.2 of the way from C_2 to Y_2: -1.96 -1.90 -1.76 -1.63 -1.52 -1.50 -0.37 -0.24 3.25 3.30 4.60 5.76 5.83 6.66 6.68 6.75
0.3 of the way from C_2 to Y_2: -1.93 -1.84 -1.78 -1.61 -1.52 -1.42 -0.39 -0.20 3.23 3.32 4.34 5.53 6.18 6.50 6.64 6.97
0.4 of the way from C_2 to Y_2: -1.91 -1.78 -1.74 -1.61 -1.51 -1.28 -0.41 -0.15 3.22 3.35 4.11 5.32 6.25 6.54 6.60 7.20
0.5 of the way from C_2 to Y_2: -1.84 -1.78 -1.64 -1.61 -1.51 -1.09 -0.42 -0.10 3.21 3.40 3.91 5.13 5.92 6.55 6.92 7.42
0.6 of the way from C_2 to Y_2: -1.80 -1.78 -1.63 -1.54 -1.50 -0.87 -0.43 -0.07 3.20 3.46 3.74 4.96 5.56 6.50 7.30 7.62
0.7 of the way from C_2 to Y_2: -1.78 -1.77 -1.62 -1.50 -1.48 -0.65 -0.43 -0.04 3.19 3.54 3.60 4.83 5.20 6.47 7.67 7.82
0.8 of the way from C_2 to Y_2: -1.78 -1.77 -1.61 -1.50 -1.44 -0.46 -0.43 -0.04 3.19 3.50 3.65 4.72 4.87 6.44 7.74 7.92
0.9 of the way from C_2 to Y_2: -1.78 -1.77 -1.60 -1.49 -1.41 -0.44 -0.31 -0.06 3.18 3.44 3.77 4.60 4.67 6.42 7.67 8.06
0.1 of the way from Y_2 to Γ: -1.79 -1.75 -1.59 -1.49 -1.41 -0.44 -0.25 -0.09 3.14 3.42 3.83 4.49 4.68 6.39 7.67 8.10
0.2 of the way from Y_2 to Γ: -1.79 -1.74 -1.58 -1.50 -1.42 -0.44 -0.27 -0.11 3.03 3.41 3.83 4.48 4.78 6.34 7.75 8.01
0.3 of the way from Y_2 to Γ: -1.76 -1.72 -1.57 -1.50 -1.43 -0.45 -0.30 -0.13 2.88 3.40 3.83 4.47 4.91 6.26 7.87 7.89
0.4 of the way from Y_2 to Γ: -1.74 -1.71 -1.57 -1.49 -1.45 -0.45 -0.35 -0.15 2.70 3.38 3.84 4.46 5.06 6.17 7.75 8.02
0.5 of the way from Y_2 to Γ: -1.73 -1.70 -1.57 -1.48 -1.47 -0.46 -0.40 -0.18 2.53 3.36 3.85 4.46 5.21 6.08 7.62 8.09
0.6 of the way from Y_2 to Γ: -1.72 -1.69 -1.58 -1.49 -1.46 -0.47 -0.45 -0.22 2.36 3.35 3.85 4.45 5.36 6.00 7.49 8.04
0.7 of the way from Y_2 to Γ: -1.72 -1.69 -1.59 -1.52 -1.44 -0.52 -0.46 -0.25 2.21 3.33 3.86 4.44 5.49 5.94 7.37 7.99
0.8 of the way from Y_2 to Γ: -1.72 -1.69 -1.59 -1.54 -1.43 -0.56 -0.45 -0.27 2.09 3.32 3.86 4.43 5.59 5.89 7.28 7.95
0.9 of the way from Y_2 to Γ: -1.72 -1.69 -1.60 -1.56 -1.42 -0.60 -0.45 -0.29 2.02 3.31 3.86 4.42 5.66 5.85 7.22 7.93
The density of states per eV and atom, smeared by 0.1 eV, against the energy in eV from the valence top. An orbital's share counts only what lies in the atoms' spheres. Energies with no states are left out. Columns: total, H s, O p, Ag d.
-7.4: 0.02 0.00 0.01 0.00
-7.2: 0.42 0.07 0.20 0.02
-7.0: 0.68 0.12 0.33 0.04
-6.8: 0.39 0.07 0.19 0.02
-6.6: 0.23 0.04 0.12 0.02
-6.4: 0.24 0.04 0.12 0.02
-6.2: 0.39 0.06 0.20 0.04
-6.0: 0.44 0.07 0.23 0.04
-5.8: 0.42 0.07 0.23 0.02
-5.6: 0.10 0.02 0.05 0.01
-5.2: 0.05 0.00 0.02 0.01
-5.0: 0.32 0.00 0.13 0.09
-4.8: 0.63 0.01 0.24 0.21
-4.6: 0.53 0.00 0.21 0.18
-4.4: 0.27 0.00 0.06 0.13
-4.2: 0.52 0.00 0.04 0.32
-4.0: 0.86 0.00 0.15 0.46
-3.8: 1.18 0.01 0.25 0.62
-3.6: 1.12 0.01 0.26 0.60
-3.4: 0.92 0.01 0.24 0.47
-3.2: 0.89 0.01 0.21 0.50
-3.0: 0.81 0.00 0.19 0.45
-2.8: 0.79 0.00 0.22 0.40
-2.6: 0.64 0.00 0.20 0.30
-2.4: 0.73 0.00 0.24 0.35
-2.2: 0.60 0.00 0.22 0.25
-2.0: 0.80 0.00 0.35 0.27
-1.8: 1.00 0.00 0.46 0.33
-1.6: 0.92 0.01 0.44 0.29
-1.4: 0.40 0.00 0.19 0.13
-1.2: 0.13 0.00 0.04 0.06
-1.0: 0.14 0.00 0.03 0.06
-0.8: 0.12 0.00 0.03 0.06
-0.6: 0.15 0.00 0.04 0.08
-0.4: 0.22 0.00 0.06 0.12
-0.2: 0.20 0.00 0.05 0.10
0.0: 0.06 0.00 0.02 0.03
2.0: 0.01 0.00 0.00 0.00
2.2: 0.02 0.00 0.00 0.01
2.4: 0.03 0.00 0.01 0.01
2.6: 0.10 0.00 0.02 0.02
2.8: 0.10 0.00 0.02 0.02
3.0: 0.19 0.00 0.05 0.04
3.2: 0.29 0.00 0.07 0.05
3.4: 0.23 0.00 0.04 0.03
3.6: 0.16 0.00 0.02 0.02
3.8: 0.15 0.00 0.01 0.01
4.0: 0.07 0.00 0.01 0.00
4.2: 0.07 0.00 0.01 0.01
4.4: 0.07 0.00 0.01 0.01
4.6: 0.01 0.00 0.00 0.00
4.8: 0.05 0.00 0.00 0.00
5.0: 0.06 0.00 0.00 0.00
5.2: 0.05 0.00 0.00 0.00
5.4: 0.02 0.00 0.00 0.00
5.6: 0.04 0.00 0.00 0.00
5.8: 0.05 0.00 0.00 0.00
6.0: 0.07 0.00 0.01 0.00
6.2: 0.06 0.00 0.01 0.00
6.4: 0.10 0.00 0.01 0.00
6.6: 0.10 0.00 0.01 0.01
6.8: 0.12 0.00 0.01 0.01
7.0: 0.15 0.00 0.01 0.01
7.2: 0.19 0.00 0.02 0.01
7.4: 0.25 0.00 0.03 0.01
7.6: 0.19 0.00 0.02 0.01
7.8: 0.14 0.00 0.02 0.01
8.0: 0.15 0.00 0.02 0.01
8.2: 0.22 0.00 0.03 0.01
8.4: 0.15 0.00 0.02 0.01
8.6: 0.24 0.01 0.03 0.01
8.8: 0.26 0.01 0.03 0.01
9.0: 0.30 0.01 0.04 0.01
9.2: 0.31 0.01 0.04 0.01
9.4: 0.29 0.01 0.04 0.01
9.6: 0.20 0.00 0.03 0.01
9.8: 0.24 0.01 0.03 0.01
10.0: 0.24 0.01 0.03 0.01
10.2: 0.20 0.01 0.03 0.01
10.4: 0.26 0.01 0.04 0.01
10.6: 0.22 0.01 0.03 0.01
10.8: 0.27 0.01 0.04 0.01
11.0: 0.25 0.01 0.03 0.01
11.2: 0.24 0.01 0.03 0.01
11.4: 0.26 0.01 0.03 0.01
11.6: 0.35 0.02 0.04 0.01
11.8: 0.36 0.02 0.05 0.01
12.0: 0.36 0.02 0.05 0.01
12.2: 0.30 0.02 0.04 0.01
12.4: 0.36 0.02 0.04 0.01
12.6: 0.32 0.01 0.03 0.01
12.8: 0.30 0.01 0.03 0.01
13.0: 0.28 0.01 0.03 0.01
13.2: 0.28 0.01 0.02 0.01
13.4: 0.28 0.01 0.02 0.01
13.6: 0.37 0.02 0.04 0.01
13.8: 0.42 0.02 0.05 0.01
14.0: 0.34 0.02 0.03 0.01

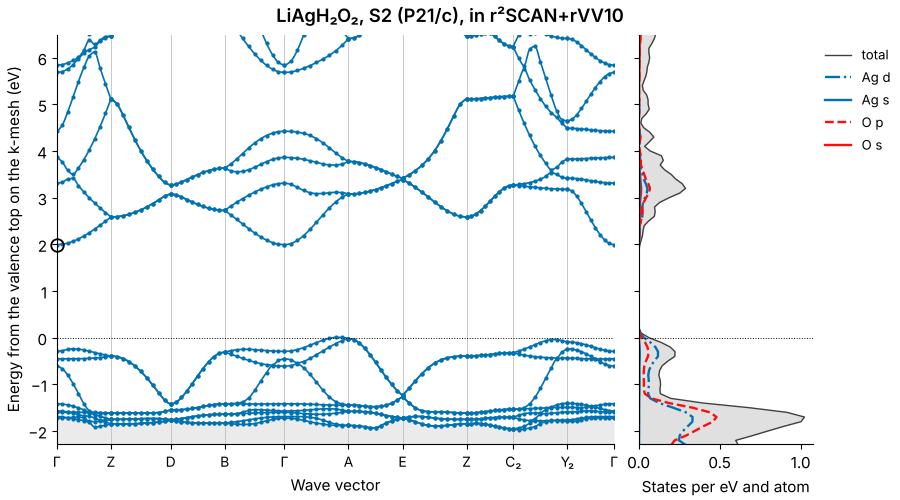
Bands and density of states of S2, in its cell of 24 atoms. The gap is 1.99 eV and indirect. The valence top lies at k = (0.40, 0.00, 0.50) in the calculated cell's axes with most weight on Ag d, and the conduction bottom at Γ with most on Ag d. Dots are calculated levels and lines join them in order of energy; only 16 bands round the valence top were kept, and any others lie in the grey areas. A ring marks the conduction bottom.

S24, an ordered state, has 24 atoms in the cell that was calculated.
Relaxed:
P-1; a 4.996, b 6.756, c 6.985, α 103.5, β 97.4, γ 90.1
Li 2i 0.859 0.348 0.386
Li 2i 0.363 0.099 0.386
Ag 1a 0.000 0.000 0.000
Ag 2i 0.511 0.754 0.013
Ag 1c 0.000 0.500 0.000
H 2i 0.634 0.569 0.680
H 2i 0.129 0.329 0.672
H 2i 0.359 0.746 0.330
H 2i 0.870 0.984 0.334
O 2i 0.516 0.829 0.323
O 2i 0.024 0.581 0.316
O 2i 0.489 0.321 0.294
O 2i 0.989 0.083 0.306
Li has 4 O at 1.87–2.03 Å; Ag has 2 O at 2.08–2.14 Å; H has 1 O at 0.96–0.98 Å.
By those neighbours, the Li polyhedra share corners and edges with one another and form sheets; no two Ag share an anion; no two H share an anion. All the bonds between cations and anions together form a three-dimensional network.
Volume 9.47 Å³/atom. Energy +8.3 meV/atom above DFT's lowest, where the learned potential had +4.7 above its own lowest of these.
On the final k-mesh, 5×4×4, the largest force is 0.025 eV/Å.
The gap is 1.82 eV, and the smallest direct one 2.15 eV.
The valence top lies at Z, and is 59% Ag d, 36% O p and 3% Ag s. Its inverse masses along x, y and z are 2.21, 0.25 and 0.82 per electron mass.
The conduction bottom lies at Γ, and is 46% Ag d, 22% O p, 17% O s and 10% Ag s. Its inverse masses along x, y and z are 0.81, 0.72 and 3.00 per electron mass.
The relaxation and the bands in r²SCAN+rVV10 took 586 s on 60 CPU cores (AMD EPYC).
In our DFT code, on that code's own k-mesh, r²SCAN without rVV10 gives a gap of 1.93 eV and the hybrid with 24.9% exact exchange 3.90 eV. That share is 1/ε∞, with ε∞ = 4.01 from r²SCAN's linear response for S2, since this one's own ε∞ wasn't calculated. Adding the shift gives 3.79 eV.

S3, an ordered state, has 24 atoms in the cell that was calculated.
Its relaxation, from the learned potential's structure, with the volume in Å³/atom, the pressure in GPa, the largest force in eV/Å and the energy in meV/atom above the last step's:
9.734 +0.20 0.206 +1.75
9.541 +1.06 0.205 +1.40
9.528 +0.17 0.037 +0.21
9.558 -0.33 0.034 +0.04
9.533 -0.18 0.023 0.00
Relaxed:
P21/c; a 7.075, b 6.039, c 5.541, α 90.0, β 104.9, γ 90.0
Li 4e 0.873 0.148 0.003
Ag 4e 0.473 0.131 0.226
H 4e 0.146 0.166 0.320
H 4e 0.193 0.459 0.165
O 4e 0.777 0.114 0.293
O 4e 0.164 0.353 0.653
Li has 4 O at 1.87–2.01 Å; Ag has 2 O at 2.09–2.12 Å; H has 1 O at 0.97 Å.
By those neighbours, the Li polyhedra share corners and edges with one another and form sheets; no two Ag share an anion; no two H share an anion. All the bonds between cations and anions together form a three-dimensional network.

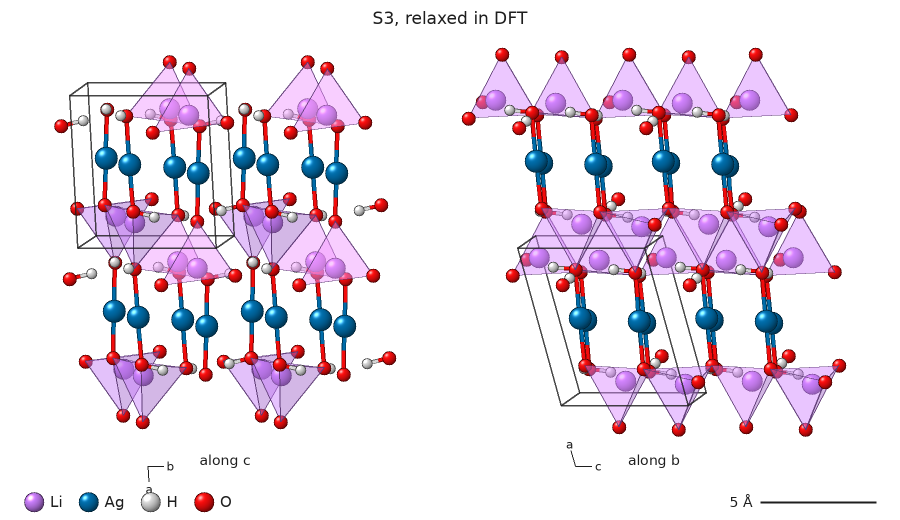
S3, relaxed in DFT, seen along c (left) and along b (right), with its conventional cell outlined. Polyhedra are drawn round Li.

Volume 9.53 Å³/atom. Energy +4.5 meV/atom above DFT's lowest, where the learned potential had +1.1 above its own lowest of these.
On the final k-mesh, 5×4×4, the largest force is 0.021 eV/Å.
The gap is 2.07 eV, and the smallest direct one 2.39 eV.
The valence top lies at A, and is 62% Ag d, 33% O p and 4% Ag s, 2-fold degenerate or nearly so. Its inverse masses along x, y and z, as a mean over those bands, are 0.82, 1.97 and 0.44 per electron mass.
The conduction bottom lies at Γ, and is 46% Ag d, 22% O p, 17% O s and 10% Ag s. Its inverse masses along x, y and z are 3.01, 0.82 and 0.89 per electron mass.
The relaxation and the bands in r²SCAN+rVV10 took 508 s on 60 CPU cores (Intel(R) Xeon(R) Processor).
In our DFT code, on that code's own k-mesh, r²SCAN without rVV10 gives a gap of 2.21 eV and the hybrid with 24.9% exact exchange 4.23 eV. That share is 1/ε∞, with ε∞ = 4.01 from r²SCAN's linear response for S2, since this one's own ε∞ wasn't calculated. Adding the shift gives 4.09 eV.
The bands nearest the valence top, in eV from it:
Γ: -1.68 -1.57 -1.57 -1.54 -1.33 -0.48 -0.45 -0.30 2.09 3.63 4.21 4.30 5.52 5.99 6.78 8.17
Z: -1.76 -1.76 -1.65 -1.65 -1.42 -1.42 -0.26 -0.26 2.71 2.71 5.23 5.23 6.47 6.47 6.73 6.73
D: -1.62 -1.62 -1.60 -1.60 -1.38 -1.38 -1.21 -1.21 3.15 3.15 3.40 3.40 7.44 7.44 7.56 7.56
B: -1.71 -1.71 -1.49 -1.49 -1.40 -1.40 -0.25 -0.25 2.85 2.85 3.78 3.78 6.46 6.46 7.03 7.03
A: -1.69 -1.69 -1.46 -1.46 -1.36 -1.36 0.02 0.02 3.22 3.22 3.89 3.89 6.21 6.21 7.18 7.18
E: -1.55 -1.55 -1.50 -1.50 -1.11 -1.11 -1.05 -1.05 3.43 3.43 3.60 3.60 7.12 7.12 7.74 7.74
C_2: -1.71 -1.71 -1.60 -1.60 -1.40 -1.40 -0.17 -0.17 3.38 3.38 5.28 5.28 5.90 5.90 6.88 6.88
Y_2: -1.64 -1.63 -1.43 -1.42 -1.33 -0.26 -0.19 -0.18 3.31 3.69 4.20 4.26 4.47 6.46 7.59 7.78
0.5 of the way from Γ to Z: -1.69 -1.67 -1.59 -1.49 -1.37 -1.32 -0.29 -0.22 2.28 3.28 4.08 5.83 5.86 6.17 6.81 6.97
0.5 of the way from Z to D: -1.75 -1.75 -1.64 -1.64 -1.43 -1.43 -0.56 -0.56 2.86 2.86 4.11 4.11 6.77 6.77 8.01 8.01
0.5 of the way from D to B: -1.73 -1.73 -1.51 -1.51 -1.43 -1.43 -0.67 -0.67 2.96 2.96 3.62 3.62 6.98 6.98 7.28 7.28
0.5 of the way from B to Γ: -1.69 -1.65 -1.50 -1.48 -1.38 -0.97 -0.37 -0.36 2.35 3.31 4.01 4.07 5.86 6.91 6.94 7.11
0.5 of the way from Γ to A: -1.66 -1.63 -1.52 -1.49 -1.36 -0.79 -0.23 -0.23 2.59 3.29 4.11 4.16 5.68 7.10 7.21 7.26
0.5 of the way from A to E: -1.71 -1.71 -1.51 -1.51 -1.33 -1.33 -0.41 -0.41 3.30 3.30 3.76 3.76 6.57 6.57 7.82 7.82
0.5 of the way from E to Z: -1.74 -1.74 -1.60 -1.60 -1.39 -1.39 -0.40 -0.40 3.04 3.04 4.10 4.10 6.70 6.70 8.21 8.21
0.5 of the way from Z to C_2: -1.69 -1.69 -1.64 -1.64 -1.41 -1.41 -0.22 -0.22 3.04 3.04 5.25 5.25 6.22 6.22 6.74 6.74
0.5 of the way from C_2 to Y_2: -1.68 -1.65 -1.54 -1.42 -1.41 -1.01 -0.24 -0.03 3.33 3.51 4.16 4.89 5.83 6.53 6.93 7.09
0.5 of the way from Y_2 to Γ: -1.65 -1.58 -1.48 -1.39 -1.39 -0.33 -0.30 -0.28 2.62 3.65 4.20 4.29 5.07 6.20 7.14 8.11
The density of states per eV and atom, smeared by 0.1 eV, against the energy in eV from the valence top. An orbital's share counts only what lies in the atoms' spheres. Energies with no states are left out. Columns: total, H s, O p, Ag d.
-7.4: 0.07 0.01 0.03 0.00
-7.2: 0.37 0.07 0.18 0.02
-7.0: 0.31 0.05 0.15 0.02
-6.8: 0.25 0.04 0.12 0.02
-6.6: 0.46 0.08 0.23 0.03
-6.4: 0.58 0.10 0.29 0.04
-6.2: 0.42 0.07 0.22 0.03
-6.0: 0.20 0.03 0.11 0.01
-5.8: 0.39 0.06 0.22 0.03
-5.6: 0.27 0.04 0.15 0.02
-5.4: 0.02 0.00 0.01 0.00
-5.0: 0.12 0.00 0.05 0.03
-4.8: 0.43 0.01 0.17 0.13
-4.6: 0.63 0.01 0.25 0.21
-4.4: 0.43 0.01 0.17 0.14
-4.2: 0.12 0.00 0.02 0.06
-4.0: 0.54 0.00 0.06 0.31
-3.8: 0.90 0.00 0.16 0.47
-3.6: 1.10 0.01 0.23 0.57
-3.4: 1.22 0.01 0.28 0.65
-3.2: 1.14 0.01 0.30 0.59
-3.0: 0.92 0.01 0.23 0.49
-2.8: 0.91 0.00 0.25 0.45
-2.6: 0.82 0.00 0.24 0.40
-2.4: 0.69 0.00 0.21 0.34
-2.2: 0.58 0.00 0.16 0.31
-2.0: 0.64 0.00 0.24 0.25
-1.8: 0.82 0.00 0.35 0.30
-1.6: 1.01 0.01 0.45 0.35
-1.4: 0.81 0.00 0.39 0.26
-1.2: 0.21 0.00 0.08 0.07
-1.0: 0.12 0.00 0.03 0.05
-0.8: 0.13 0.00 0.03 0.06
-0.6: 0.13 0.00 0.03 0.07
-0.4: 0.21 0.00 0.05 0.11
-0.2: 0.29 0.00 0.08 0.16
0.0: 0.09 0.00 0.03 0.05
2.2: 0.02 0.00 0.00 0.00
2.4: 0.03 0.00 0.00 0.01
2.6: 0.06 0.00 0.01 0.01
2.8: 0.10 0.00 0.02 0.02
3.0: 0.12 0.00 0.03 0.03
3.2: 0.23 0.00 0.06 0.05
3.4: 0.25 0.00 0.06 0.05
3.6: 0.18 0.00 0.03 0.02
3.8: 0.16 0.00 0.02 0.01
4.0: 0.14 0.00 0.01 0.01
4.2: 0.12 0.00 0.01 0.01
4.4: 0.07 0.00 0.01 0.01
4.6: 0.02 0.00 0.00 0.00
4.8: 0.05 0.00 0.00 0.00
5.0: 0.06 0.00 0.00 0.00
5.2: 0.06 0.00 0.00 0.00
5.4: 0.05 0.00 0.01 0.00
5.6: 0.03 0.00 0.00 0.00
5.8: 0.08 0.00 0.01 0.00
6.0: 0.07 0.00 0.01 0.00
6.2: 0.11 0.00 0.01 0.00
6.4: 0.07 0.00 0.01 0.00
6.6: 0.12 0.00 0.01 0.01
6.8: 0.17 0.00 0.02 0.01
7.0: 0.26 0.00 0.03 0.01
7.2: 0.23 0.00 0.03 0.01
7.4: 0.12 0.00 0.01 0.01
7.6: 0.10 0.00 0.01 0.00
7.8: 0.11 0.00 0.01 0.00
8.0: 0.23 0.00 0.03 0.01
8.2: 0.16 0.00 0.02 0.01
8.4: 0.17 0.00 0.02 0.01
8.6: 0.26 0.01 0.03 0.01
8.8: 0.22 0.01 0.03 0.00
9.0: 0.26 0.01 0.03 0.01
9.2: 0.31 0.01 0.04 0.01
9.4: 0.32 0.01 0.04 0.01
9.6: 0.27 0.01 0.04 0.01
9.8: 0.31 0.01 0.05 0.01
10.0: 0.25 0.01 0.04 0.01
10.2: 0.22 0.01 0.03 0.01
10.4: 0.29 0.01 0.04 0.01
10.6: 0.26 0.01 0.04 0.01
10.8: 0.17 0.01 0.02 0.00
11.0: 0.24 0.01 0.03 0.01
11.2: 0.26 0.01 0.03 0.01
11.4: 0.35 0.01 0.04 0.01
11.6: 0.25 0.01 0.03 0.01
11.8: 0.28 0.01 0.03 0.01
12.0: 0.28 0.01 0.03 0.01
12.2: 0.30 0.01 0.03 0.01
12.4: 0.33 0.01 0.03 0.01
12.6: 0.32 0.01 0.03 0.01
12.8: 0.29 0.01 0.03 0.01
13.0: 0.31 0.01 0.03 0.01
13.2: 0.27 0.01 0.02 0.01
13.4: 0.27 0.01 0.02 0.01
13.6: 0.32 0.02 0.03 0.01
13.8: 0.36 0.02 0.03 0.01
14.0: 0.36 0.01 0.04 0.01

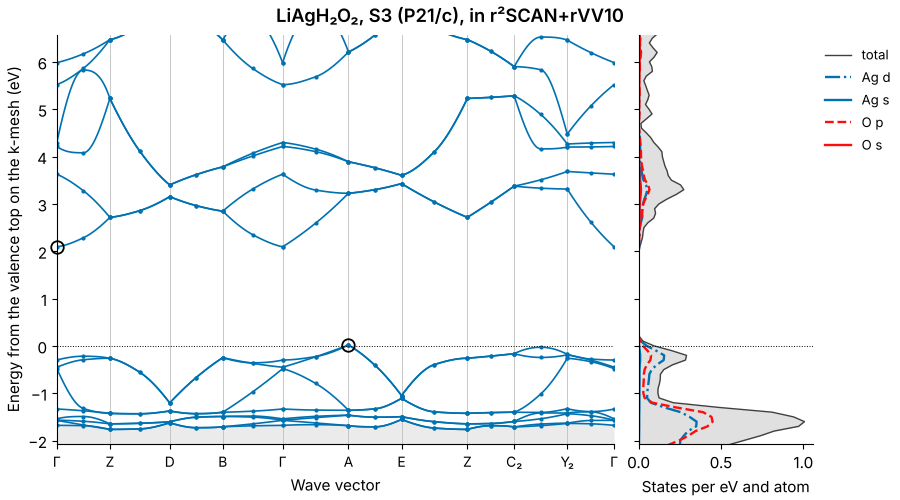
Bands and density of states of S3, in its cell of 24 atoms. The gap is 2.07 eV and indirect. The valence top lies at A with most weight on Ag d, and the conduction bottom at Γ with most on Ag d. Dots are calculated levels and lines join them in order of energy; only 16 bands round the valence top were kept, and any others lie in the grey areas. Rings mark the band edges.

S33, an ordered state, has 48 atoms in the cell that was calculated.
Its relaxation, from the learned potential's structure, with the volume in Å³/atom, the pressure in GPa, the largest force in eV/Å and the energy in meV/atom above the last step's:
9.317 -0.18 0.028 0.00
9.133 +0.76 0.064 +0.54
9.294 -0.05 0.023 0.00
Relaxed:
P1; a 5.553, b 7.095, c 11.838, α 89.5, β 89.4, γ 73.1
Li 0.012 0.105 0.417
Li 0.513 0.107 0.330
Li 0.463 0.880 0.174
Li 0.957 0.877 0.084
Li 0.037 0.096 0.920
Li 0.546 0.099 0.826
Li 0.452 0.876 0.668
Li 0.944 0.874 0.573
Ag 0.725 0.510 0.306
Ag 0.253 0.473 0.191
Ag 0.760 0.470 0.057
Ag 0.219 0.509 0.441
Ag 0.747 0.499 0.805
Ag 0.256 0.473 0.690
Ag 0.743 0.471 0.555
Ag 0.236 0.505 0.940
H 0.309 0.176 0.033
H 0.325 0.821 0.464
H 0.651 0.161 0.029
H 0.669 0.801 0.460
H 0.142 0.162 0.213
H 0.183 0.801 0.287
H 0.793 0.181 0.211
H 0.836 0.824 0.289
H 0.289 0.179 0.536
H 0.333 0.809 0.993
H 0.635 0.160 0.537
H 0.682 0.801 0.969
H 0.161 0.161 0.722
H 0.088 0.814 0.768
H 0.821 0.170 0.709
H 0.449 0.814 0.846
O 0.309 0.165 0.191
O 0.179 0.780 0.205
O 0.816 0.162 0.055
O 0.677 0.778 0.050
O 0.294 0.202 0.454
O 0.161 0.817 0.437
O 0.799 0.203 0.293
O 0.668 0.820 0.310
O 0.324 0.164 0.692
O 0.163 0.779 0.694
O 0.803 0.163 0.555
O 0.660 0.778 0.542
O 0.321 0.197 0.952
O 0.182 0.812 0.951
O 0.837 0.190 0.791
O 0.615 0.810 0.817
Li has 4 O at 1.87–1.99 Å; Ag has 2 O at 2.09–2.12 Å; H has 1 O at 0.97–0.98 Å.
By those neighbours, the Li polyhedra share corners and edges with one another and form sheets; no two Ag share an anion; no two H share an anion. All the bonds between cations and anions together form a three-dimensional network.

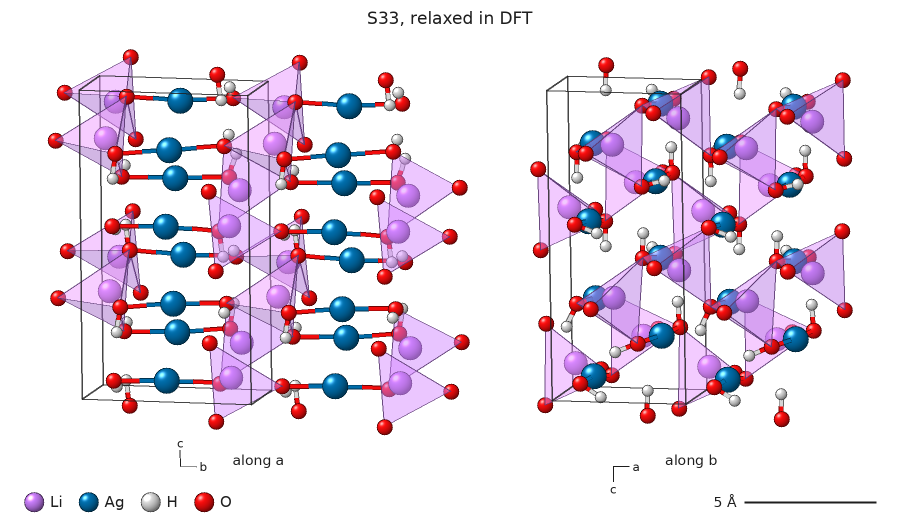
S33, relaxed in DFT, seen along a (left) and along b (right), with its conventional cell outlined. Polyhedra are drawn round Li.

Volume 9.29 Å³/atom. Energy +5.4 meV/atom above DFT's lowest, where the learned potential had +5.5 above its own lowest of these.
On the final k-mesh, 5×4×2, the largest force is 0.031 eV/Å.
The gap is 2.02 eV, and the smallest direct one 2.28 eV.
The valence top lies at k = (0.400, 0.500, 0.000) in the calculated cell's axes, and is 62% Ag d, 34% O p and 3% Ag s. Its inverse masses along x, y and z are 0.34, 0.51 and 0.66 per electron mass.
The conduction bottom lies at k = (0.000, 0.000, 0.000) in the calculated cell's axes, and is 46% Ag d, 22% O p, 16% O s and 11% Ag s. Its inverse masses along x, y and z are 0.80, 3.07 and 0.76 per electron mass.
The relaxation and the bands in r²SCAN+rVV10 took 844 s on 60 CPU cores (Intel(R) Xeon(R) Processor), not counting earlier runs of it.
In our DFT code, on that code's own k-mesh, r²SCAN without rVV10 gives a gap of 2.09 eV and the hybrid with 24.9% exact exchange 4.08 eV. That share is 1/ε∞, with ε∞ = 4.01 from r²SCAN's linear response for S2, since this one's own ε∞ wasn't calculated. Adding the shift gives 4.01 eV.
The density of states per eV and atom, smeared by 0.1 eV, against the energy in eV from the valence top. An orbital's share counts only what lies in the atoms' spheres. Energies with no states are left out. Columns: total, H s, O p, Ag d.
-7.4: 0.01 0.00 0.00 0.00
-7.2: 0.27 0.05 0.13 0.01
-7.0: 0.58 0.10 0.28 0.03
-6.8: 0.47 0.08 0.23 0.03
-6.6: 0.32 0.05 0.16 0.02
-6.4: 0.31 0.05 0.15 0.03
-6.2: 0.34 0.05 0.17 0.03
-6.0: 0.43 0.07 0.22 0.04
-5.8: 0.44 0.07 0.23 0.03
-5.6: 0.16 0.03 0.09 0.01
-5.4: 0.01 0.00 0.00 0.00
-5.2: 0.04 0.00 0.02 0.01
-5.0: 0.24 0.00 0.10 0.06
-4.8: 0.55 0.01 0.22 0.18
-4.6: 0.62 0.01 0.24 0.21
-4.4: 0.26 0.00 0.08 0.11
-4.2: 0.39 0.00 0.03 0.23
-4.0: 0.87 0.00 0.14 0.47
-3.8: 1.06 0.01 0.22 0.56
-3.6: 1.14 0.01 0.25 0.62
-3.4: 1.02 0.01 0.26 0.53
-3.2: 0.92 0.01 0.22 0.50
-3.0: 0.83 0.01 0.18 0.47
-2.8: 0.81 0.00 0.22 0.41
-2.6: 0.68 0.00 0.22 0.32
-2.4: 0.75 0.00 0.24 0.36
-2.2: 0.60 0.00 0.22 0.26
-2.0: 0.74 0.00 0.32 0.26
-1.8: 0.90 0.00 0.40 0.31
-1.6: 0.93 0.00 0.44 0.30
-1.4: 0.52 0.00 0.25 0.16
-1.2: 0.21 0.00 0.08 0.08
-1.0: 0.14 0.00 0.03 0.06
-0.8: 0.13 0.00 0.03 0.06
-0.6: 0.13 0.00 0.03 0.07
-0.4: 0.22 0.00 0.06 0.12
-0.2: 0.22 0.00 0.06 0.12
0.0: 0.07 0.00 0.02 0.04
2.0: 0.01 0.00 0.00 0.00
2.2: 0.02 0.00 0.00 0.01
2.4: 0.03 0.00 0.01 0.01
2.6: 0.09 0.00 0.02 0.02
2.8: 0.10 0.00 0.02 0.02
3.0: 0.18 0.00 0.04 0.04
3.2: 0.29 0.00 0.07 0.05
3.4: 0.24 0.00 0.05 0.03
3.6: 0.16 0.00 0.03 0.02
3.8: 0.16 0.00 0.01 0.01
4.0: 0.08 0.00 0.01 0.01
4.2: 0.07 0.00 0.01 0.01
4.4: 0.07 0.00 0.01 0.01
4.6: 0.01 0.00 0.00 0.00
4.8: 0.05 0.00 0.00 0.00
5.0: 0.06 0.00 0.00 0.00
5.2: 0.05 0.00 0.00 0.00
5.4: 0.03 0.00 0.00 0.00
5.6: 0.04 0.00 0.00 0.00
5.8: 0.05 0.00 0.00 0.00
6.0: 0.06 0.00 0.01 0.00
6.2: 0.06 0.00 0.01 0.00
6.4: 0.10 0.00 0.01 0.00
6.6: 0.10 0.00 0.01 0.00
6.8: 0.13 0.00 0.01 0.01
7.0: 0.15 0.00 0.02 0.01
7.2: 0.21 0.00 0.03 0.01
7.4: 0.23 0.00 0.03 0.01
7.6: 0.18 0.00 0.02 0.01
7.8: 0.13 0.00 0.01 0.01
8.0: 0.18 0.00 0.02 0.01
8.2: 0.21 0.00 0.03 0.01
8.4: 0.16 0.00 0.02 0.00
8.6: 0.23 0.01 0.03 0.01
8.8: 0.26 0.01 0.03 0.01
9.0: 0.28 0.01 0.03 0.01
9.2: 0.30 0.01 0.04 0.01
9.4: 0.27 0.01 0.04 0.01
9.6: 0.22 0.01 0.03 0.01
9.8: 0.25 0.01 0.03 0.01
10.0: 0.24 0.01 0.03 0.01
10.2: 0.21 0.01 0.03 0.01
10.4: 0.24 0.01 0.03 0.01
10.6: 0.25 0.01 0.04 0.01
10.8: 0.27 0.01 0.04 0.01
11.0: 0.25 0.01 0.03 0.01
11.2: 0.25 0.01 0.03 0.01
11.4: 0.28 0.01 0.04 0.01
11.6: 0.32 0.01 0.04 0.01
11.8: 0.35 0.02 0.05 0.01
12.0: 0.34 0.02 0.04 0.01
12.2: 0.35 0.02 0.04 0.01
12.4: 0.32 0.01 0.04 0.01
12.6: 0.33 0.01 0.03 0.01
12.8: 0.30 0.01 0.03 0.01
13.0: 0.28 0.01 0.03 0.01
13.2: 0.28 0.01 0.02 0.01
13.4: 0.27 0.01 0.02 0.01
13.6: 0.31 0.01 0.03 0.01
13.8: 0.36 0.02 0.04 0.01
14.0: 0.40 0.02 0.04 0.01

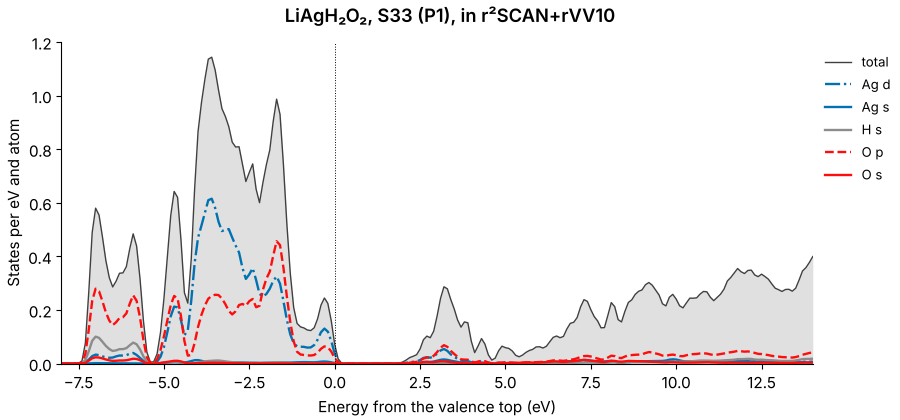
Density of states of S33, smeared by 0.1 eV. The gap on the k-mesh is 2.02 eV. The valence top has most weight on Ag d, and the conduction bottom on Ag d. No bands along a path were calculated for this cell of 48 atoms.

S358, an ordered state, has 12 atoms in the cell that was calculated.
Relaxed:
Cc; a 3.116, b 13.605, c 5.405, α 90.0, β 94.6, γ 90.0
Li 4a 0.887 0.445 0.935
Ag 4a 0.430 0.234 0.808
H 4a 0.301 0.429 0.275
H 4a 0.762 0.101 0.131
O 4a 0.375 0.386 0.801
O 4a 0.497 0.079 0.799
Li has 4 O at 1.87–2.01 Å; Ag has 2 O at 2.08–2.12 Å; H has 1 O at 0.97 Å.
By those neighbours, the Li polyhedra share corners with one another and form sheets; no two Ag share an anion; no two H share an anion. All the bonds between cations and anions together form a three-dimensional network.
Volume 9.52 Å³/atom. Energy +19.9 meV/atom above DFT's lowest, where the learned potential had +15.5 above its own lowest of these.
On the final k-mesh, 8×4×4, the largest force is 0.020 eV/Å.
The gap is 2.06 eV, and the smallest direct one 2.46 eV.
The valence top lies at L_2, and is 64% Ag d, 31% O p and 4% Ag s. Its inverse masses along x, y and z are 1.72, 0.50 and 0.69 per electron mass.
The conduction bottom lies at Γ, and is 46% Ag d, 20% O p, 18% O s and 10% Ag s. Its inverse masses along x, y and z are 0.84, 3.19 and 0.82 per electron mass.
The relaxation and the bands in r²SCAN+rVV10 took 2.62 CPU core-hours.
In our DFT code, on that code's own k-mesh, r²SCAN without rVV10 gives a gap of 2.15 eV and the hybrid with 24.9% exact exchange 4.15 eV. That share is 1/ε∞, with ε∞ = 4.01 from r²SCAN's linear response for S2, since this one's own ε∞ wasn't calculated. Adding the shift gives 4.07 eV.
The r²SCAN and hybrid runs together took 0.13 CPU core-hours.

S420, an ordered state, has 24 atoms in the cell that was calculated.
Relaxed:
P-1; a 3.151, b 5.349, c 13.523, α 89.9, β 87.2, γ 90.0
Li 2i 0.748 0.664 0.196
Li 2i 0.762 0.165 0.304
Ag 2i 0.772 0.253 0.016
Ag 2i 0.729 0.753 0.484
H 2i 0.196 0.968 0.148
H 2i 0.149 0.344 0.170
H 2i 0.360 0.844 0.329
H 2i 0.311 0.469 0.352
O 2i 0.264 0.793 0.137
O 2i 0.850 0.301 0.169
O 2i 0.658 0.801 0.331
O 2i 0.246 0.294 0.363
Li has 4 O at 1.88–2.00 Å; Ag has 2 O at 2.09–2.12 Å; H has 1 O at 0.97 Å.
By those neighbours, the Li polyhedra share corners with one another and form sheets; no two Ag share an anion; no two H share an anion. All the bonds between cations and anions together form a three-dimensional network.
Volume 9.49 Å³/atom. Energy +22.1 meV/atom above DFT's lowest, where the learned potential had +17.2 above its own lowest of these.
On the final k-mesh, 7×5×2, the largest force is 0.011 eV/Å.
The gap is 2.04 eV, and direct.
The valence top lies at Γ, and is 60% Ag d, 34% O p and 4% Ag s. Its inverse masses along x, y and z are 0.01, 2.28 and 0.81 per electron mass.
The conduction bottom lies at Γ, and is 45% Ag d, 20% O p, 19% O s and 10% Ag s. Its inverse masses along x, y and z are 0.92, 0.87 and 3.01 per electron mass.
The relaxation and the bands in r²SCAN+rVV10 took 16.45 CPU core-hours.
In our DFT code, on that code's own k-mesh, r²SCAN without rVV10 gives a gap of 2.07 eV and the hybrid with 26.2% exact exchange 4.18 eV. That share is 1/ε∞, with ε∞ = 3.81 from r²SCAN's linear response for this state. Adding the shift gives 4.15 eV.
The r²SCAN and hybrid runs together took 0.39 CPU core-hours.

S469, an ordered state, has 24 atoms in the cell that was calculated.
Relaxed:
P212121; a 3.111, b 6.420, c 11.824, α 90.0, β 90.0, γ 90.0
Li 4a 0.499 0.553 0.664
Ag 4a 0.046 0.904 0.070
H 4a 0.438 0.764 0.454
H 4a 0.891 0.782 0.765
O 4a 0.496 0.403 0.072
O 4a 0.915 0.230 0.280
Li has 4 O at 1.91–1.97 Å; Ag has 2 O at 2.09–2.10 Å; H has 1 O at 0.97 Å.
By those neighbours, the Li polyhedra share corners with one another and form sheets; no two Ag share an anion; no two H share an anion. All the bonds between cations and anions together form a three-dimensional network.
Volume 9.84 Å³/atom. Energy +27.4 meV/atom above DFT's lowest, where the learned potential had +18.9 above its own lowest of these.
On the final k-mesh, 7×4×2, the largest force is 0.021 eV/Å.
The gap is 1.94 eV, and the smallest direct one 2.69 eV.
The valence top lies at k = (0.429, 0.000, 0.000) in the calculated cell's axes, and is 61% Ag d, 34% O p and 4% Ag s. Its inverse masses along x, y and z are 1.22, 0.20 and 0.67 per electron mass.
The conduction bottom lies at Γ, and is 47% Ag d, 23% O p, 16% O s and 8% Ag s. Its inverse masses along x, y and z are 0.83, 0.86 and 2.11 per electron mass.
The relaxation and the bands in r²SCAN+rVV10 took 769 s on 60 CPU cores (AMD EPYC), not counting earlier runs of it.
In our DFT code, on that code's own k-mesh, r²SCAN without rVV10 gives a gap of 2.00 eV and the hybrid with 27.1% exact exchange 4.13 eV. That share is 1/ε∞, with ε∞ = 3.69 from r²SCAN's linear response for this state. Adding the shift gives 4.07 eV.
The r²SCAN and hybrid runs together took 0.76 CPU core-hours.

S650, an ordered state, has 12 atoms in the cell that was calculated.
Relaxed:
P2/c; a 6.613, b 3.993, c 4.605, α 90.0, β 105.2, γ 90.0
Li 2e 0.000 0.456 0.250
Ag 2f 0.500 0.267 0.250
H 4g 0.831 0.933 0.100
O 4g 0.823 0.242 0.451
Li has 4 O at 1.88–1.97 Å; Ag has 2 O at 2.10 Å; H has 1 O at 0.97 Å.
By those neighbours, the Li polyhedra share edges with one another and form chains; no two Ag share an anion; no two H share an anion. All the bonds between cations and anions together form sheets.
Volume 9.78 Å³/atom. Energy +35.7 meV/atom above DFT's lowest, where the learned potential had +25.0 above its own lowest of these.
On the final k-mesh, 6×5×4, the largest force is 0.012 eV/Å.
The gap is 1.98 eV, and direct.
The valence top lies at Γ, and is 61% Ag d and 34% O p. Its inverse masses along x, y and z are 0.59, 0.73 and 0.79 per electron mass.
The conduction bottom lies at Γ, and is 46% Ag d, 23% O p, 17% O s and 9% Ag s. Its inverse masses along x, y and z are 2.23, 0.85 and 1.21 per electron mass.
The relaxation and the bands in r²SCAN+rVV10 took 3.65 CPU core-hours.
In our DFT code, on that code's own k-mesh, r²SCAN without rVV10 gives a gap of 2.01 eV and the hybrid with 26.9% exact exchange 4.15 eV. That share is 1/ε∞, with ε∞ = 3.72 from r²SCAN's linear response for this state. Adding the shift gives 4.11 eV.
The r²SCAN and hybrid runs together took 0.27 CPU core-hours.
